# The electronic structure of Nb5Ag3Cl28, state by state

The nominal charges in Nb5Ag3Cl28 are Nb +5, Ag +1 and Cl -1. A search with a learned interatomic potential found its low states, of which a few were chosen to stand for the rest. The states were relaxed in DFT (VASP 6.6.1, r²SCAN+rVV10, PAW, a cutoff of 600 eV, no spin-orbit coupling and no U), keeping their symmetry. They were picked by the potential's energies, as the lowest states of the close polymorphs and of some unlike ones, so some low states are left out. The relaxations used a coarser k-mesh than the final energies and bands. A structure is given by its space group, its conventional cell in Å and degrees, and one atom of each site, with its Wyckoff position and fractional coordinates. Wave vectors and meshes refer to the primitive cell that was calculated, which isn't always the one printed. An atom's neighbours are those within 1.2 times the distance of its nearest, with each distance scaled by the two atoms' covalent radii, and any within the sum of those radii.

S1, an ordered state of polymorph S2, has 36 atoms in the cell that was calculated.
Its relaxation, from the learned potential's structure, with the volume in Å³/atom, the pressure in GPa, the largest force in eV/Å and the energy in meV/atom above the last step's:
25.200 +1.12 0.312 +2.45
25.708 +0.79 0.306 +2.30
25.531 +0.40 0.124 +0.40
25.503 +0.07 0.029 0.00
Relaxed:
P1; a 6.312, b 11.213, c 13.471, α 89.8, β 89.8, γ 74.4
Nb 0.453 0.155 0.418
Nb 0.600 0.844 0.577
Nb 0.749 0.560 0.227
Nb 0.298 0.433 0.763
Nb 0.017 0.003 0.983
Ag 0.226 0.610 0.000
Ag 0.814 0.395 0.984
Ag 0.540 0.947 0.178
Cl 0.313 0.819 0.973
Cl 0.266 0.098 0.071
Cl 0.340 0.068 0.576
Cl 0.208 0.065 0.336
Cl 0.736 0.186 0.017
Cl 0.003 0.372 0.191
Cl 0.565 0.523 0.851
Cl 0.460 0.749 0.237
Cl 0.026 0.360 0.694
Cl 0.772 0.913 0.911
Cl 0.118 0.079 0.837
Cl 0.712 0.933 0.414
Cl 0.631 0.494 0.373
Cl 0.412 0.503 0.617
Cl 0.727 0.205 0.508
Cl 0.325 0.798 0.484
Cl 0.214 0.369 0.933
Cl 0.826 0.638 0.063
Cl 0.198 0.337 0.443
Cl 0.452 0.808 0.723
Cl 0.943 0.924 0.147
Cl 0.848 0.935 0.650
Cl 0.850 0.661 0.549
Cl 0.602 0.192 0.270
Cl 0.480 0.478 0.136
Cl 0.046 0.627 0.801
Cl 0.003 0.645 0.298
Cl 0.561 0.245 0.760
Nb has 6 Cl at 2.25–2.61 Å; Ag has 3 or 6 Cl at 2.52–3.03 Å (uncounted ones from 3.03).
By those neighbours, the Nb polyhedra share edges with one another and form isolated groups; the Ag polyhedra share edges with one another and form isolated groups and chains. All the bonds between cations and anions together form isolated groups and sheets.

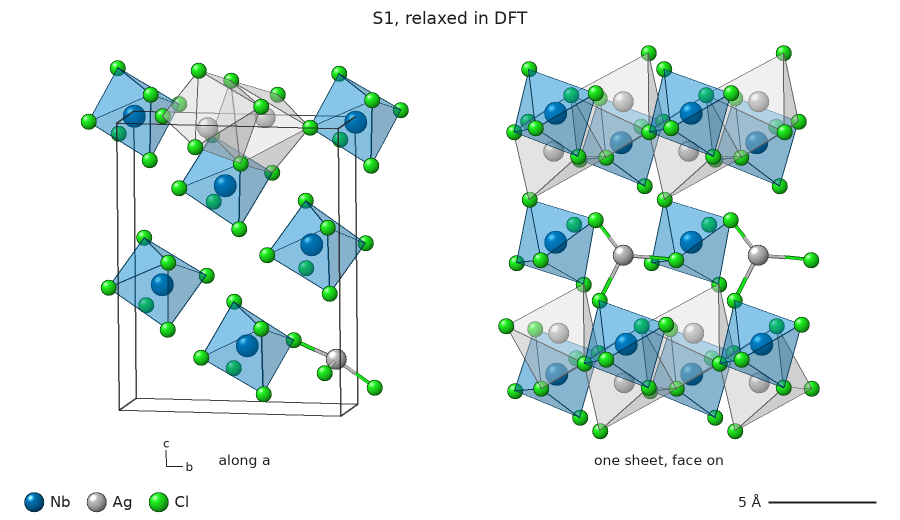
S1, relaxed in DFT, seen along a (left) and as one sheet, face on (right), with its conventional cell outlined. Polyhedra are drawn round Nb and Ag where four to nine neighbours enclose it.

Volume 25.50 Å³/atom. Energy 0.0 meV/atom above DFT's lowest, where the learned potential had 0.0 above its own lowest of these.
On the final k-mesh, 4×2×2, the largest force is 0.037 eV/Å.
The gap is 1.63 eV, and the smallest direct one 1.65 eV.
The valence top lies at k = (0.000, 0.500, 0.500) in the calculated cell's axes, and is 59% Ag d and 40% Cl p. Its inverse masses along x, y and z are 0.38, 0.53 and 0.03 per electron mass.
The conduction bottom lies at k = (0.500, 0.500, 0.000) in the calculated cell's axes, and is 86% Nb d and 13% Cl p. Its inverse masses along x, y and z are 0.20, 0.25 and 0.10 per electron mass.
The relaxation and the bands in r²SCAN+rVV10 took 3176 s on 16 CPU cores (AMD EPYC).
The density of states per eV and atom, smeared by 0.1 eV, against the energy in eV from the valence top. An orbital's share counts only what lies in the atoms' spheres. Energies with no states are left out. Columns: total, Cl p, Nb s, Nb d, Ag d.
-5.0: 0.02 0.01 0.00 0.00 0.00
-4.8: 0.47 0.13 0.03 0.05 0.01
-4.6: 0.99 0.28 0.04 0.11 0.02
-4.4: 1.28 0.37 0.05 0.14 0.03
-4.2: 1.45 0.42 0.05 0.16 0.04
-4.0: 1.31 0.38 0.03 0.12 0.04
-3.8: 1.28 0.37 0.02 0.11 0.05
-3.6: 1.20 0.35 0.01 0.08 0.06
-3.4: 1.07 0.33 0.01 0.05 0.06
-3.2: 1.10 0.35 0.01 0.04 0.07
-3.0: 1.02 0.33 0.01 0.03 0.07
-2.8: 0.95 0.30 0.00 0.03 0.10
-2.6: 1.33 0.42 0.00 0.03 0.17
-2.4: 1.29 0.41 0.00 0.03 0.18
-2.2: 1.25 0.41 0.00 0.02 0.17
-2.0: 1.30 0.45 0.00 0.02 0.17
-1.8: 1.44 0.49 0.00 0.02 0.22
-1.6: 1.54 0.53 0.00 0.01 0.25
-1.4: 1.65 0.58 0.00 0.01 0.27
-1.2: 1.74 0.62 0.00 0.01 0.30
-1.0: 1.42 0.45 0.00 0.01 0.37
-0.8: 0.68 0.19 0.00 0.00 0.22
-0.6: 0.24 0.06 0.00 0.00 0.10
-0.4: 0.45 0.11 0.00 0.01 0.19
-0.2: 0.65 0.16 0.00 0.01 0.28
0.0: 0.36 0.09 0.00 0.00 0.15
0.2: 0.01 0.00 0.00 0.00 0.01
1.4: 0.01 0.00 0.00 0.01 0.00
1.6: 0.36 0.03 0.00 0.20 0.00
1.8: 1.22 0.13 0.00 0.66 0.01
2.0: 1.50 0.18 0.00 0.80 0.01
2.2: 0.97 0.13 0.00 0.51 0.01
2.4: 0.10 0.01 0.00 0.05 0.00
3.6: 0.03 0.00 0.00 0.01 0.00
3.8: 0.20 0.02 0.00 0.10 0.00
4.0: 0.05 0.01 0.00 0.02 0.00
4.2: 0.08 0.01 0.00 0.04 0.00
4.4: 0.52 0.07 0.00 0.25 0.00
4.6: 0.73 0.10 0.00 0.35 0.00
4.8: 0.75 0.11 0.00 0.36 0.00
5.0: 0.42 0.06 0.00 0.20 0.00
5.2: 0.05 0.01 0.00 0.01 0.00
5.4: 0.13 0.02 0.00 0.01 0.00
5.6: 0.10 0.01 0.00 0.01 0.00
5.8: 0.26 0.04 0.00 0.02 0.00
6.0: 0.27 0.04 0.00 0.02 0.00
6.2: 0.03 0.00 0.00 0.00 0.00
7.2: 0.01 0.00 0.00 0.00 0.00
7.4: 0.06 0.00 0.00 0.00 0.00
7.6: 0.26 0.01 0.00 0.00 0.00
7.8: 0.27 0.01 0.00 0.00 0.00
8.0: 0.26 0.01 0.01 0.00 0.00
8.2: 0.33 0.02 0.01 0.00 0.00
8.4: 0.49 0.02 0.02 0.00 0.00
8.6: 0.55 0.03 0.02 0.01 0.00

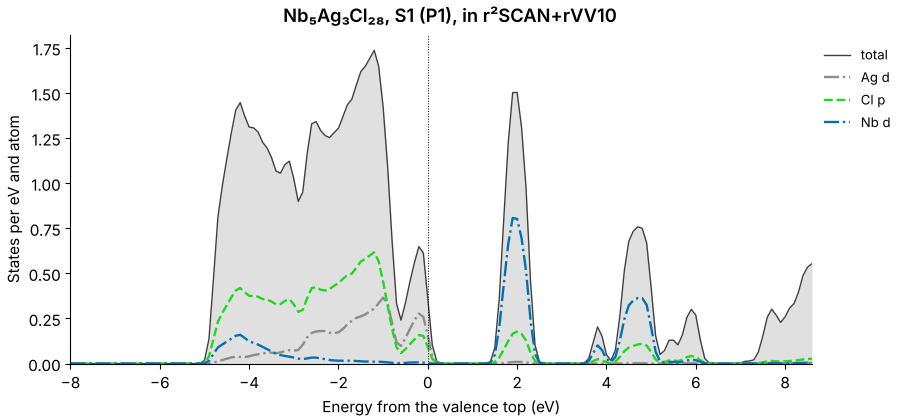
Density of states of S1, smeared by 0.1 eV. The gap on the k-mesh is 1.63 eV. The valence top has most weight on Ag d, and the conduction bottom on Nb d. No bands along a path were calculated for this cell of 36 atoms.

S11, an ordered state of polymorph S12, has 36 atoms in the cell that was calculated.
Its relaxation, from the learned potential's structure, with the volume in Å³/atom, the pressure in GPa, the largest force in eV/Å and the energy in meV/atom above the last step's:
25.662 +1.09 0.328 +2.24
26.179 +0.78 0.323 +2.13
26.037 +0.43 0.156 +0.53
25.987 +0.10 0.041 +0.09
25.982 +0.01 0.047 +0.07
25.977 +0.05 0.022 0.00
Relaxed:
P1; a 6.405, b 9.523, c 15.770, α 83.2, β 80.2, γ 82.5
Nb 0.508 0.528 0.701
Nb 0.787 0.013 0.929
Nb 0.083 0.394 0.129
Nb 0.186 0.132 0.485
Nb 0.877 0.708 0.278
Ag 0.687 0.868 0.535
Ag 0.940 0.807 0.735
Ag 0.360 0.731 0.934
Cl 0.437 0.519 0.564
Cl 0.977 0.763 0.909
Cl 0.588 0.228 0.942
Cl 0.061 0.096 0.829
Cl 0.841 0.635 0.634
Cl 0.609 0.965 0.814
Cl 0.671 0.917 0.259
Cl 0.110 0.462 0.275
Cl 0.291 0.188 0.154
Cl 0.351 0.138 0.605
Cl 0.357 0.885 0.470
Cl 0.990 0.083 0.381
Cl 0.019 0.390 0.992
Cl 0.956 0.710 0.414
Cl 0.192 0.799 0.216
Cl 0.595 0.577 0.328
Cl 0.194 0.454 0.773
Cl 0.619 0.567 0.838
Cl 0.354 0.776 0.699
Cl 0.515 0.890 0.024
Cl 0.956 0.012 0.046
Cl 0.770 0.304 0.191
Cl 0.375 0.526 0.077
Cl 0.858 0.641 0.130
Cl 0.705 0.311 0.709
Cl 0.989 0.348 0.501
Cl 0.457 0.218 0.387
Cl 0.909 0.016 0.596
Nb has 6 Cl at 2.26–2.61 Å; Ag has 4 or 5 Cl at 2.47–2.80 Å.
By those neighbours, the Nb polyhedra share edges with one another and form isolated groups; the Ag polyhedra share corners and edges with one another and form isolated groups. All the bonds between cations and anions together form sheets.

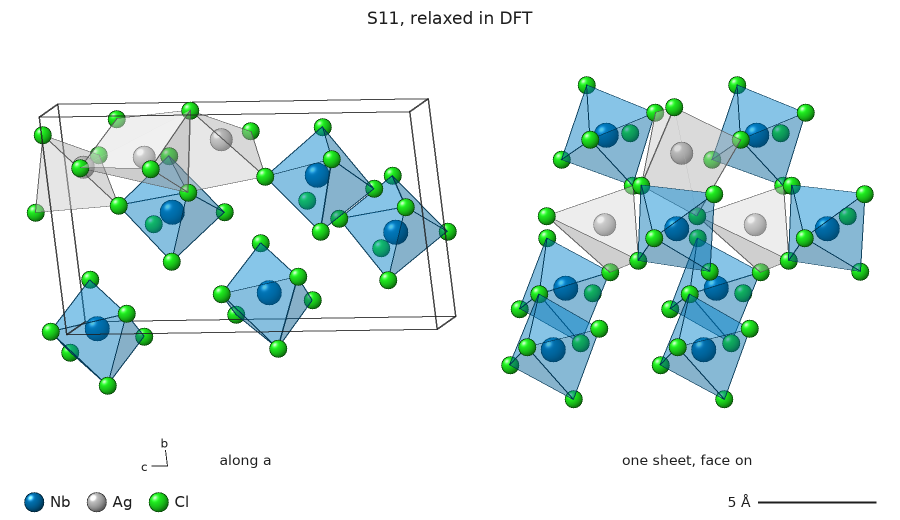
S11, relaxed in DFT, seen along a (left) and as one sheet, face on (right), with its conventional cell outlined. Polyhedra are drawn round Nb and Ag.

Volume 25.98 Å³/atom. Energy +6.3 meV/atom above DFT's lowest, where the learned potential had +3.6 above its own lowest of these.
On the final k-mesh, 4×3×2, the largest force is 0.029 eV/Å.
The gap is 1.52 eV, and direct to within 0.005 eV.
The valence top lies at k = (0.500, 0.000, 0.500) in the calculated cell's axes, and is 65% Ag d and 33% Cl p. Its inverse masses along x, y and z are 0.19, 0.00 and 0.01 per electron mass.
The conduction bottom lies at k = (0.500, 0.333, 0.000) in the calculated cell's axes, and is 85% Nb d and 14% Cl p. Its inverse masses along x, y and z are 0.05, 0.12 and 0.12 per electron mass.
The relaxation and the bands in r²SCAN+rVV10 took 3538 s on 16 CPU cores (AMD EPYC).
The density of states per eV and atom, smeared by 0.1 eV, against the energy in eV from the valence top. An orbital's share counts only what lies in the atoms' spheres. Energies with no states are left out. Columns: total, Cl p, Nb s, Nb d, Ag s, Ag d.
-5.2: 0.02 0.01 0.00 0.00 0.00 0.00
-5.0: 0.31 0.09 0.02 0.03 0.00 0.00
-4.8: 0.45 0.13 0.02 0.06 0.00 0.00
-4.6: 1.00 0.29 0.04 0.10 0.00 0.02
-4.4: 1.50 0.43 0.06 0.17 0.00 0.04
-4.2: 1.35 0.39 0.04 0.14 0.00 0.03
-4.0: 1.27 0.37 0.03 0.11 0.00 0.04
-3.8: 1.20 0.35 0.02 0.09 0.00 0.05
-3.6: 1.15 0.35 0.01 0.07 0.00 0.05
-3.4: 1.16 0.36 0.01 0.05 0.00 0.06
-3.2: 1.10 0.35 0.01 0.04 0.00 0.07
-3.0: 1.02 0.33 0.01 0.03 0.00 0.08
-2.8: 1.16 0.37 0.00 0.03 0.00 0.12
-2.6: 1.27 0.41 0.00 0.03 0.00 0.16
-2.4: 1.25 0.41 0.00 0.03 0.00 0.16
-2.2: 1.31 0.45 0.00 0.02 0.00 0.16
-2.0: 1.33 0.46 0.00 0.02 0.00 0.18
-1.8: 1.40 0.48 0.00 0.01 0.00 0.21
-1.6: 1.60 0.55 0.00 0.01 0.00 0.28
-1.4: 1.79 0.64 0.00 0.01 0.00 0.30
-1.2: 1.53 0.53 0.00 0.01 0.00 0.30
-1.0: 0.82 0.24 0.00 0.00 0.00 0.25
-0.8: 0.63 0.16 0.00 0.00 0.00 0.23
-0.6: 0.61 0.14 0.00 0.00 0.00 0.26
-0.4: 0.65 0.16 0.00 0.00 0.00 0.28
-0.2: 0.34 0.08 0.00 0.00 0.00 0.14
0.0: 0.27 0.07 0.00 0.00 0.00 0.12
0.2: 0.02 0.00 0.00 0.00 0.00 0.01
1.4: 0.13 0.01 0.00 0.07 0.00 0.00
1.6: 0.75 0.08 0.00 0.40 0.00 0.00
1.8: 1.37 0.15 0.00 0.73 0.00 0.01
2.0: 1.30 0.16 0.00 0.70 0.00 0.01
2.2: 0.59 0.08 0.00 0.31 0.00 0.00
2.4: 0.04 0.00 0.00 0.02 0.00 0.00
3.4: 0.01 0.00 0.00 0.01 0.00 0.00
3.6: 0.17 0.02 0.00 0.08 0.00 0.00
3.8: 0.09 0.01 0.00 0.05 0.00 0.00
4.0: 0.02 0.00 0.00 0.01 0.00 0.00
4.2: 0.31 0.04 0.00 0.15 0.00 0.00
4.4: 0.66 0.09 0.00 0.31 0.01 0.00
4.6: 0.62 0.09 0.00 0.30 0.00 0.00
4.8: 0.65 0.10 0.00 0.31 0.00 0.00
5.0: 0.25 0.04 0.00 0.11 0.00 0.00
5.2: 0.09 0.01 0.00 0.02 0.01 0.00
5.4: 0.12 0.02 0.00 0.01 0.02 0.00
5.6: 0.18 0.02 0.00 0.01 0.03 0.00
5.8: 0.33 0.04 0.00 0.02 0.06 0.00
6.0: 0.10 0.01 0.00 0.01 0.02 0.00
7.2: 0.05 0.00 0.00 0.00 0.00 0.00
7.4: 0.14 0.01 0.00 0.00 0.00 0.00
7.6: 0.29 0.01 0.01 0.00 0.00 0.00
7.8: 0.32 0.02 0.01 0.00 0.00 0.00
8.0: 0.38 0.02 0.01 0.00 0.00 0.00
8.2: 0.47 0.02 0.02 0.01 0.00 0.00
8.4: 0.52 0.03 0.02 0.01 0.00 0.00

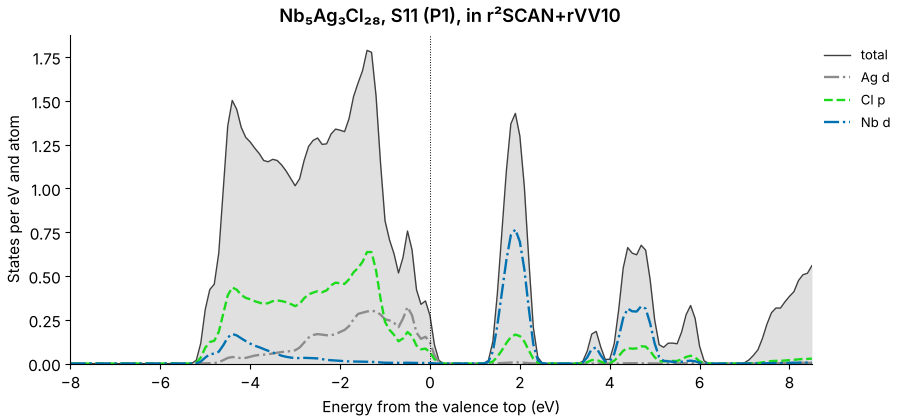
Density of states of S11, smeared by 0.1 eV. The gap on the k-mesh is 1.52 eV. The valence top has most weight on Ag d, and the conduction bottom on Nb d. No bands along a path were calculated for this cell of 36 atoms.

S12, an ordered state, has 36 atoms in the cell that was calculated.
Relaxed:
P1; a 6.347, b 9.516, c 16.027, α 82.8, β 79.6, γ 80.8
Nb 0.529 0.515 0.691
Nb 0.793 0.001 0.918
Nb 0.083 0.387 0.115
Nb 0.188 0.124 0.471
Nb 0.891 0.699 0.266
Ag 0.708 0.840 0.515
Ag 0.952 0.815 0.708
Ag 0.382 0.733 0.906
Cl 0.443 0.509 0.559
Cl 0.983 0.753 0.902
Cl 0.579 0.217 0.922
Cl 0.078 0.083 0.825
Cl 0.651 0.554 0.822
Cl 0.631 0.956 0.797
Cl 0.672 0.909 0.253
Cl 0.133 0.451 0.257
Cl 0.302 0.178 0.134
Cl 0.319 0.130 0.597
Cl 0.357 0.871 0.465
Cl 0.026 0.077 0.360
Cl 0.996 0.383 0.984
Cl 0.993 0.698 0.397
Cl 0.201 0.789 0.198
Cl 0.613 0.568 0.325
Cl 0.219 0.440 0.767
Cl 0.859 0.623 0.620
Cl 0.362 0.766 0.692
Cl 0.505 0.883 0.005
Cl 0.935 0.008 0.039
Cl 0.772 0.300 0.184
Cl 0.367 0.520 0.056
Cl 0.847 0.637 0.124
Cl 0.739 0.298 0.694
Cl 0.980 0.343 0.480
Cl 0.481 0.205 0.386
Cl 0.885 0.016 0.572
Nb has 6 Cl at 2.26–2.60 Å; Ag has 4 Cl at 2.45–2.95 Å (uncounted ones from 3.03).
By those neighbours, the Nb polyhedra share edges with one another and form isolated groups; the Ag polyhedra share edges with one another and form isolated groups. All the bonds between cations and anions together form sheets.
Volume 25.97 Å³/atom. Energy +6.6 meV/atom above DFT's lowest, where the learned potential had +3.7 above its own lowest of these.
On the final k-mesh, 4×3×2, the largest force is 0.046 eV/Å.
The gap is 1.61 eV, and the smallest direct one 1.62 eV.
The valence top lies at k = (0.000, 0.000, 0.500) in the calculated cell's axes, and is 60% Ag d and 38% Cl p. Its inverse masses along x, y and z are 0.16, 0.06 and 0.14 per electron mass.
The conduction bottom lies at k = (0.500, 0.333, 0.000) in the calculated cell's axes, and is 85% Nb d and 13% Cl p. Its inverse masses along x, y and z are 0.03, 0.10 and 0.14 per electron mass.
The relaxation and the bands in r²SCAN+rVV10 took 2708 s on 16 CPU cores (AMD EPYC).

S13, an ordered state, has 36 atoms in the cell that was calculated.
Its relaxation, from the learned potential's structure, with the volume in Å³/atom, the pressure in GPa, the largest force in eV/Å and the energy in meV/atom above the last step's:
25.424 +1.10 0.331 +2.01
25.936 +0.78 0.324 +1.75
25.778 +0.15 0.058 +0.09
25.782 +0.06 0.073 +0.07
25.812 +0.07 0.013 0.00
Relaxed:
P1; a 6.351, b 9.535, c 15.868, α 83.4, β 81.4, γ 79.1
Nb 0.532 0.519 0.691
Nb 0.798 0.003 0.919
Nb 0.099 0.397 0.113
Nb 0.237 0.090 0.476
Nb 0.929 0.708 0.269
Ag 0.675 0.375 0.448
Ag 0.932 0.820 0.692
Ag 0.390 0.759 0.887
Cl 0.402 0.516 0.560
Cl 0.989 0.756 0.905
Cl 0.576 0.222 0.919
Cl 0.076 0.083 0.827
Cl 0.663 0.553 0.821
Cl 0.638 0.962 0.790
Cl 0.698 0.917 0.251
Cl 0.160 0.460 0.260
Cl 0.328 0.187 0.134
Cl 0.360 0.127 0.601
Cl 0.437 0.863 0.471
Cl 0.098 0.084 0.348
Cl 0.001 0.386 0.983
Cl 0.019 0.712 0.401
Cl 0.226 0.795 0.198
Cl 0.636 0.585 0.323
Cl 0.232 0.441 0.767
Cl 0.824 0.630 0.613
Cl 0.336 0.769 0.698
Cl 0.510 0.892 0.000
Cl 0.938 0.017 0.041
Cl 0.799 0.311 0.186
Cl 0.375 0.525 0.056
Cl 0.862 0.645 0.125
Cl 0.744 0.298 0.685
Cl 0.052 0.342 0.480
Cl 0.531 0.187 0.388
Cl 0.924 0.012 0.552
Nb has 6 Cl at 2.26–2.57 Å; Ag has 4 Cl at 2.48–2.89 Å.
By those neighbours, the Nb polyhedra share edges with one another and form isolated groups; the Ag polyhedra share corners with one another and form isolated groups. All the bonds between cations and anions together form sheets.

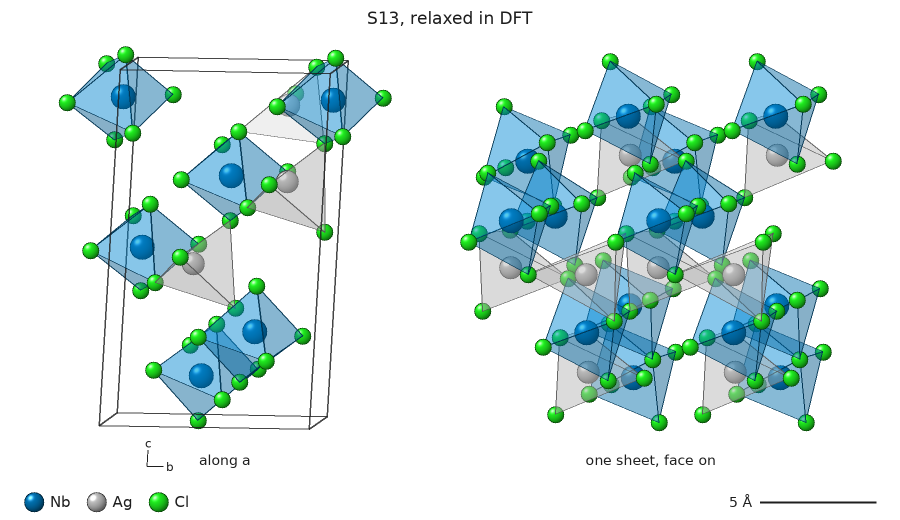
S13, relaxed in DFT, seen along a (left) and as one sheet, face on (right), with its conventional cell outlined. Polyhedra are drawn round Nb and Ag.

Volume 25.81 Å³/atom. Energy +5.5 meV/atom above DFT's lowest, where the learned potential had +4.0 above its own lowest of these.
On the final k-mesh, 4×3×2, the largest force is 0.032 eV/Å.
The gap is 1.70 eV, and the smallest direct one 1.73 eV.
The valence top lies at k = (0.500, 0.333, 0.500) in the calculated cell's axes, and is 63% Ag d and 35% Cl p. Its inverse masses along x, y and z are 0.12, 0.03 and 0.02 per electron mass.
The conduction bottom lies at k = (0.000, 0.000, 0.500) in the calculated cell's axes, and is 86% Nb d and 12% Cl p. Its inverse masses along x, y and z are 0.42, 0.43 and 0.19 per electron mass.
The relaxation and the bands in r²SCAN+rVV10 took 3171 s on 16 CPU cores (Intel(R) Xeon(R) Processor).
The density of states per eV and atom, smeared by 0.1 eV, against the energy in eV from the valence top. An orbital's share counts only what lies in the atoms' spheres. Energies with no states are left out. Columns: total, Cl p, Nb s, Nb d, Ag d.
-4.8: 0.22 0.06 0.01 0.03 0.00
-4.6: 0.58 0.17 0.03 0.07 0.00
-4.4: 1.18 0.34 0.05 0.13 0.03
-4.2: 1.51 0.43 0.06 0.17 0.04
-4.0: 1.20 0.35 0.03 0.12 0.03
-3.8: 1.31 0.38 0.03 0.11 0.05
-3.6: 1.25 0.36 0.02 0.09 0.06
-3.4: 1.17 0.35 0.01 0.07 0.07
-3.2: 1.16 0.36 0.01 0.05 0.07
-3.0: 1.07 0.34 0.01 0.04 0.07
-2.8: 0.94 0.30 0.00 0.03 0.08
-2.6: 1.08 0.34 0.00 0.03 0.12
-2.4: 1.33 0.42 0.00 0.03 0.18
-2.2: 1.26 0.41 0.00 0.02 0.18
-2.0: 1.37 0.46 0.00 0.02 0.18
-1.8: 1.45 0.49 0.00 0.02 0.23
-1.6: 1.42 0.49 0.00 0.01 0.22
-1.4: 1.40 0.49 0.00 0.01 0.22
-1.2: 1.72 0.63 0.00 0.01 0.25
-1.0: 1.42 0.49 0.00 0.01 0.27
-0.8: 0.75 0.24 0.00 0.00 0.19
-0.6: 0.66 0.18 0.00 0.01 0.24
-0.4: 0.93 0.23 0.00 0.01 0.37
-0.2: 0.74 0.19 0.00 0.01 0.29
0.0: 0.34 0.09 0.00 0.00 0.14
0.2: 0.02 0.01 0.00 0.00 0.01
1.6: 0.11 0.01 0.00 0.06 0.00
1.8: 0.91 0.09 0.00 0.49 0.00
2.0: 1.50 0.17 0.00 0.81 0.01
2.2: 1.12 0.14 0.00 0.60 0.01
2.4: 0.48 0.06 0.00 0.26 0.00
2.6: 0.05 0.01 0.00 0.02 0.00
3.8: 0.12 0.01 0.00 0.06 0.00
4.0: 0.15 0.02 0.00 0.07 0.00
4.2: 0.02 0.00 0.00 0.01 0.00
4.4: 0.25 0.03 0.00 0.12 0.00
4.6: 0.65 0.09 0.00 0.31 0.00
4.8: 0.84 0.12 0.00 0.41 0.00
5.0: 0.48 0.07 0.00 0.23 0.00
5.2: 0.25 0.04 0.00 0.11 0.00
5.4: 0.11 0.01 0.00 0.03 0.00
5.6: 0.13 0.02 0.00 0.01 0.00
5.8: 0.15 0.02 0.00 0.01 0.00
6.0: 0.29 0.04 0.00 0.02 0.00
6.2: 0.15 0.02 0.00 0.01 0.00
6.4: 0.02 0.00 0.00 0.00 0.00
7.4: 0.02 0.00 0.00 0.00 0.00
7.6: 0.11 0.00 0.00 0.00 0.00
7.8: 0.32 0.01 0.01 0.00 0.00
8.0: 0.33 0.02 0.01 0.00 0.00
8.2: 0.38 0.02 0.01 0.00 0.00
8.4: 0.54 0.03 0.02 0.01 0.01
8.6: 0.53 0.03 0.02 0.01 0.00

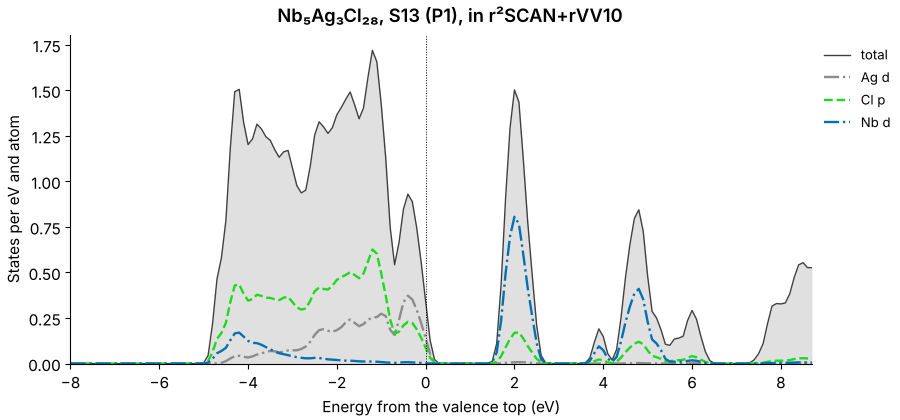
Density of states of S13, smeared by 0.1 eV. The gap on the k-mesh is 1.70 eV. The valence top has most weight on Ag d, and the conduction bottom on Nb d. No bands along a path were calculated for this cell of 36 atoms.

S19, an ordered state, has 36 atoms in the cell that was calculated.
Relaxed:
P1; a 6.369, b 9.538, c 15.961, α 83.0, β 81.2, γ 78.5
Nb 0.900 0.519 0.694
Nb 0.174 0.992 0.928
Nb 0.470 0.377 0.125
Nb 0.613 0.095 0.475
Nb 0.317 0.686 0.282
Ag 0.312 0.761 0.724
Ag 0.038 0.085 0.633
Ag 0.767 0.696 0.925
Cl 0.127 0.294 0.703
Cl 0.367 0.742 0.914
Cl 0.953 0.211 0.926
Cl 0.461 0.068 0.842
Cl 0.716 0.763 0.704
Cl 0.024 0.951 0.798
Cl 0.243 0.627 0.136
Cl 0.438 0.681 0.408
Cl 0.701 0.164 0.139
Cl 0.349 0.942 0.551
Cl 0.860 0.881 0.488
Cl 0.523 0.048 0.348
Cl 0.366 0.375 0.995
Cl 0.614 0.767 0.203
Cl 0.759 0.498 0.064
Cl 0.551 0.433 0.266
Cl 0.617 0.434 0.780
Cl 0.205 0.614 0.618
Cl 0.785 0.497 0.569
Cl 0.882 0.880 0.005
Cl 0.302 0.999 0.053
Cl 0.177 0.289 0.199
Cl 0.096 0.902 0.268
Cl 0.039 0.565 0.337
Cl 0.050 0.552 0.825
Cl 0.332 0.294 0.484
Cl 0.874 0.225 0.416
Cl 0.648 0.139 0.621
Nb has 6 Cl at 2.25–2.59 Å; Ag has 4 Cl at 2.46–3.01 Å (uncounted ones from 3.07).
By those neighbours, the Nb polyhedra share edges with one another and form isolated groups; the Ag polyhedra share corners with one another and form isolated groups. All the bonds between cations and anions together form sheets.
Volume 25.96 Å³/atom. Energy +6.8 meV/atom above DFT's lowest, where the learned potential had +4.8 above its own lowest of these.
On the final k-mesh, 4×3×2, the largest force is 0.031 eV/Å.
The gap is 1.67 eV, and direct to within 0.005 eV.
The valence top lies at k = (0.000, 0.000, 0.500) in the calculated cell's axes, and is 59% Ag d and 39% Cl p. Its inverse masses along x, y and z are 0.39, 0.15 and 0.03 per electron mass.
The conduction bottom lies at k = (0.000, 0.000, 0.000) in the calculated cell's axes, and is 85% Nb d and 13% Cl p. Its inverse masses along x, y and z are 0.43, 0.16 and 0.01 per electron mass.
The relaxation and the bands in r²SCAN+rVV10 took 3588 s on 16 CPU cores (AMD EPYC).

S190, an ordered state, has 36 atoms in the cell that was calculated.
Relaxed:
P1; a 6.182, b 9.389, c 16.407, α 96.4, β 97.8, γ 90.7
Nb 0.241 0.371 0.803
Nb 0.878 0.655 0.139
Nb 0.778 0.220 0.379
Nb 0.682 0.785 0.619
Nb 0.320 0.068 0.956
Ag 0.274 0.899 0.322
Ag 0.778 0.720 0.379
Ag 0.284 0.540 0.436
Cl 0.376 0.877 0.666
Cl 0.608 0.750 0.223
Cl 0.467 0.319 0.939
Cl 0.686 0.697 0.017
Cl 0.874 0.742 0.741
Cl 0.001 0.244 0.278
Cl 0.043 0.890 0.165
Cl 0.095 0.120 0.819
Cl 0.098 0.630 0.291
Cl 0.507 0.251 0.738
Cl 0.832 0.008 0.615
Cl 0.510 0.097 0.278
Cl 0.980 0.454 0.884
Cl 0.183 0.562 0.093
Cl 0.951 0.998 0.407
Cl 0.047 0.343 0.480
Cl 0.581 0.985 0.874
Cl 0.552 0.066 0.075
Cl 0.055 0.188 0.020
Cl 0.147 0.851 0.944
Cl 0.460 0.809 0.468
Cl 0.951 0.690 0.535
Cl 0.009 0.374 0.684
Cl 0.606 0.442 0.351
Cl 0.517 0.550 0.593
Cl 0.556 0.196 0.480
Cl 0.726 0.432 0.143
Cl 0.415 0.588 0.814
Nb has 6 Cl at 2.26–2.70 Å; Ag has 6 Cl at 2.57–3.06 Å.
By those neighbours, the Nb polyhedra share edges with one another and form isolated groups; the Ag polyhedra share edges with one another and form chains. All the bonds between cations and anions together form isolated groups and sheets.
Volume 26.03 Å³/atom. Energy +11.9 meV/atom above DFT's lowest, where the learned potential had +11.6 above its own lowest of these.
On the final k-mesh, 4×3×2, the largest force is 0.029 eV/Å.
The gap is 1.53 eV, and direct to within 0.005 eV.
The valence top lies at k = (0.500, 0.333, 0.500) in the calculated cell's axes, and is 64% Ag d and 34% Cl p. Its inverse masses along x, y and z are 0.20, 0.01 and 0.01 per electron mass.
The conduction bottom lies at k = (0.500, 0.000, 0.500) in the calculated cell's axes, and is 82% Nb d and 14% Cl p. Its inverse masses along x, y and z are 0.44, 0.06 and 0.15 per electron mass.
The relaxation and the bands in r²SCAN+rVV10 took 2464 s on 16 CPU cores (Intel(R) Xeon(R) Processor).

S2, an ordered state, has 36 atoms in the cell that was calculated.
Its relaxation, from the learned potential's structure, with the volume in Å³/atom, the pressure in GPa, the largest force in eV/Å and the energy in meV/atom above the last step's:
25.232 +1.12 0.322 +2.57
25.740 +0.79 0.311 +2.44
25.560 +0.38 0.118 +0.49
25.517 +0.16 0.058 +0.06
25.520 +0.06 0.038 0.00
Relaxed:
P1; a 6.316, b 11.217, c 13.472, α 89.8, β 89.9, γ 74.3
Nb 0.706 0.562 0.243
Nb 0.124 0.722 0.648
Nb 0.271 0.412 0.809
Nb 0.977 0.006 0.998
Nb 0.424 0.134 0.463
Ag 0.178 0.627 0.057
Ag 0.907 0.171 0.240
Ag 0.501 0.955 0.228
Cl 0.508 0.197 0.293
Cl 0.874 0.905 0.677
Cl 0.312 0.063 0.608
Cl 0.674 0.939 0.424
Cl 0.722 0.922 0.927
Cl 0.247 0.087 0.091
Cl 0.271 0.759 0.502
Cl 0.875 0.631 0.575
Cl 0.778 0.641 0.079
Cl 0.410 0.746 0.253
Cl 0.155 0.045 0.375
Cl 0.163 0.323 0.466
Cl 0.123 0.374 0.957
Cl 0.527 0.230 0.783
Cl 0.266 0.817 0.988
Cl 0.900 0.927 0.162
Cl 0.723 0.194 0.034
Cl 0.095 0.073 0.853
Cl 0.699 0.204 0.531
Cl 0.989 0.380 0.209
Cl 0.516 0.502 0.890
Cl 0.999 0.362 0.718
Cl 0.398 0.769 0.741
Cl 0.012 0.634 0.812
Cl 0.458 0.468 0.154
Cl 0.951 0.653 0.316
Cl 0.606 0.487 0.389
Cl 0.385 0.499 0.650
Nb has 6 Cl at 2.26–2.60 Å; Ag has 3 or 6 Cl at 2.50–2.98 Å.
By those neighbours, the Nb polyhedra share edges with one another and form isolated groups; the Ag polyhedra share edges with one another and form isolated groups and chains. All the bonds between cations and anions together form isolated groups and sheets.

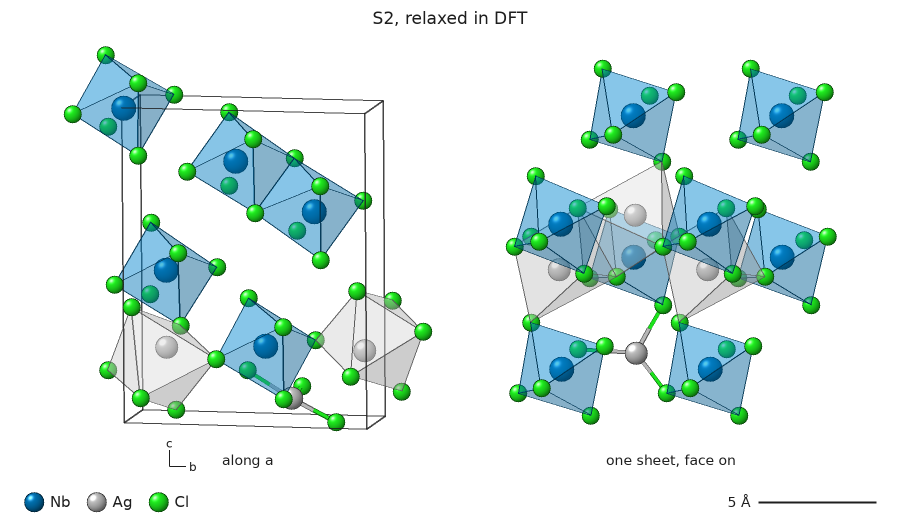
S2, relaxed in DFT, seen along a (left) and as one sheet, face on (right), with its conventional cell outlined. Polyhedra are drawn round Nb and Ag where four to nine neighbours enclose it.

Volume 25.52 Å³/atom. Energy +0.1 meV/atom above DFT's lowest, where the learned potential had 0.0 above its own lowest of these.
On the final k-mesh, 4×2×2, the largest force is 0.040 eV/Å.
The gap is 1.66 eV, and direct to within 0.005 eV.
The valence top lies at k = (0.000, 0.500, 0.500) in the calculated cell's axes, and is 60% Ag d and 38% Cl p. Its inverse masses along x, y and z are 0.23, 0.57 and 0.04 per electron mass.
The conduction bottom lies at k = (0.000, 0.500, 0.000) in the calculated cell's axes, and is 86% Nb d and 12% Cl p. Its inverse masses along x, y and z are 0.43, 0.10 and 0.14 per electron mass.
The relaxation and the bands in r²SCAN+rVV10 took 3328 s on 16 CPU cores (AMD EPYC).
The bands nearest the valence top, in eV from it:
Γ: -0.79 -0.73 -0.41 -0.39 -0.28 -0.20 -0.10 -0.03 1.71 1.75 1.79 1.81 1.89 1.91 1.96 1.98
X: -0.86 -0.82 -0.64 -0.45 -0.25 -0.17 -0.07 -0.06 1.70 1.74 1.79 1.81 1.84 1.94 1.95 1.98
Y: -0.81 -0.74 -0.41 -0.38 -0.27 -0.20 -0.10 -0.03 1.68 1.78 1.79 1.81 1.88 1.90 1.93 1.97
Z: -0.81 -0.76 -0.47 -0.32 -0.31 -0.20 -0.03 0.00 1.66 1.71 1.79 1.85 1.92 1.93 1.96 1.98
R: -0.87 -0.81 -0.61 -0.45 -0.22 -0.14 -0.07 -0.04 1.68 1.74 1.76 1.83 1.85 1.92 1.95 1.98
T: -0.83 -0.78 -0.47 -0.32 -0.29 -0.20 -0.03 0.00 1.68 1.72 1.80 1.84 1.88 1.92 1.94 1.99
U: -0.87 -0.82 -0.60 -0.46 -0.22 -0.14 -0.07 -0.04 1.67 1.74 1.79 1.83 1.88 1.91 1.95 1.96
V: -0.86 -0.80 -0.63 -0.45 -0.25 -0.16 -0.07 -0.06 1.71 1.74 1.77 1.83 1.86 1.87 1.95 1.97
0.2 of the way from Γ to X: -0.81 -0.73 -0.44 -0.38 -0.28 -0.21 -0.10 -0.05 1.72 1.76 1.80 1.82 1.88 1.93 1.95 1.98
0.4 of the way from Γ to X: -0.84 -0.75 -0.50 -0.39 -0.28 -0.23 -0.11 -0.06 1.73 1.78 1.82 1.84 1.88 1.93 1.97 1.97
0.6 of the way from Γ to X: -0.85 -0.78 -0.56 -0.41 -0.28 -0.20 -0.10 -0.06 1.73 1.77 1.81 1.84 1.86 1.92 1.96 2.00
0.8 of the way from Γ to X: -0.85 -0.82 -0.61 -0.44 -0.26 -0.18 -0.08 -0.06 1.71 1.74 1.80 1.83 1.85 1.93 1.95 1.99
0.2 of the way from Y to Γ: -0.81 -0.74 -0.41 -0.38 -0.27 -0.20 -0.10 -0.03 1.69 1.78 1.79 1.81 1.88 1.90 1.94 1.97
0.4 of the way from Y to Γ: -0.80 -0.74 -0.41 -0.39 -0.27 -0.20 -0.10 -0.03 1.69 1.77 1.79 1.81 1.88 1.90 1.95 1.97
0.6 of the way from Y to Γ: -0.80 -0.74 -0.41 -0.39 -0.28 -0.20 -0.10 -0.03 1.70 1.76 1.79 1.81 1.88 1.91 1.96 1.97
0.8 of the way from Y to Γ: -0.79 -0.73 -0.41 -0.39 -0.28 -0.20 -0.10 -0.03 1.71 1.75 1.79 1.81 1.89 1.91 1.96 1.98
0.2 of the way from Γ to Z: -0.80 -0.73 -0.42 -0.38 -0.28 -0.20 -0.09 -0.03 1.70 1.75 1.79 1.81 1.88 1.93 1.96 1.98
0.4 of the way from Γ to Z: -0.81 -0.73 -0.44 -0.36 -0.29 -0.20 -0.06 -0.03 1.68 1.75 1.79 1.83 1.88 1.94 1.96 1.99
0.6 of the way from Γ to Z: -0.82 -0.74 -0.46 -0.34 -0.29 -0.20 -0.04 -0.03 1.67 1.73 1.79 1.84 1.88 1.94 1.96 1.99
0.8 of the way from Γ to Z: -0.81 -0.75 -0.46 -0.33 -0.30 -0.20 -0.03 -0.01 1.66 1.71 1.79 1.85 1.90 1.94 1.96 1.98
0.2 of the way from R to Γ: -0.86 -0.81 -0.58 -0.44 -0.22 -0.15 -0.07 -0.05 1.69 1.75 1.78 1.84 1.87 1.91 1.95 1.98
0.4 of the way from R to Γ: -0.85 -0.79 -0.52 -0.42 -0.23 -0.18 -0.09 -0.06 1.70 1.77 1.80 1.86 1.89 1.90 1.95 1.97
0.6 of the way from R to Γ: -0.84 -0.76 -0.47 -0.39 -0.25 -0.22 -0.09 -0.06 1.71 1.77 1.81 1.85 1.89 1.91 1.95 1.98
0.8 of the way from R to Γ: -0.81 -0.74 -0.43 -0.38 -0.27 -0.21 -0.10 -0.05 1.72 1.76 1.80 1.82 1.88 1.92 1.95 1.98
0.2 of the way from Γ to T: -0.80 -0.73 -0.42 -0.38 -0.28 -0.20 -0.09 -0.03 1.71 1.74 1.79 1.82 1.88 1.92 1.96 1.98
0.4 of the way from Γ to T: -0.81 -0.74 -0.44 -0.36 -0.28 -0.20 -0.06 -0.03 1.69 1.73 1.79 1.83 1.87 1.93 1.96 1.98
0.6 of the way from Γ to T: -0.82 -0.76 -0.46 -0.34 -0.29 -0.20 -0.03 -0.03 1.68 1.72 1.79 1.84 1.88 1.93 1.95 1.97
0.8 of the way from Γ to T: -0.82 -0.77 -0.47 -0.32 -0.29 -0.20 -0.03 -0.01 1.67 1.72 1.80 1.84 1.89 1.92 1.94 1.97
0.2 of the way from U to Γ: -0.86 -0.82 -0.58 -0.45 -0.23 -0.16 -0.07 -0.05 1.68 1.75 1.80 1.83 1.88 1.91 1.94 1.97
0.4 of the way from U to Γ: -0.85 -0.80 -0.53 -0.43 -0.24 -0.19 -0.09 -0.06 1.70 1.77 1.82 1.85 1.88 1.90 1.96 1.98
0.6 of the way from U to Γ: -0.84 -0.76 -0.48 -0.40 -0.25 -0.22 -0.09 -0.06 1.71 1.79 1.82 1.85 1.88 1.91 1.96 1.99
0.8 of the way from U to Γ: -0.81 -0.73 -0.43 -0.38 -0.27 -0.21 -0.10 -0.05 1.71 1.77 1.80 1.82 1.88 1.93 1.95 1.98
0.2 of the way from Γ to V: -0.81 -0.73 -0.44 -0.38 -0.28 -0.21 -0.10 -0.05 1.72 1.77 1.80 1.81 1.88 1.93 1.95 1.98
0.4 of the way from Γ to V: -0.83 -0.75 -0.49 -0.39 -0.27 -0.22 -0.11 -0.06 1.73 1.80 1.81 1.83 1.88 1.93 1.95 1.97
0.6 of the way from Γ to V: -0.83 -0.79 -0.55 -0.41 -0.27 -0.20 -0.10 -0.06 1.73 1.78 1.81 1.84 1.88 1.90 1.96 1.98
0.8 of the way from Γ to V: -0.84 -0.81 -0.61 -0.44 -0.26 -0.17 -0.08 -0.06 1.73 1.74 1.78 1.84 1.87 1.88 1.96 1.98
The density of states per eV and atom, smeared by 0.1 eV, against the energy in eV from the valence top. An orbital's share counts only what lies in the atoms' spheres. Energies with no states are left out. Columns: total, Cl p, Nb s, Nb d, Ag d.
-5.0: 0.01 0.00 0.00 0.00 0.00
-4.8: 0.33 0.10 0.02 0.04 0.00
-4.6: 1.03 0.29 0.05 0.11 0.02
-4.4: 1.24 0.35 0.05 0.13 0.03
-4.2: 1.42 0.41 0.05 0.16 0.04
-4.0: 1.35 0.39 0.03 0.13 0.04
-3.8: 1.28 0.37 0.02 0.11 0.05
-3.6: 1.19 0.35 0.02 0.08 0.06
-3.4: 1.10 0.34 0.01 0.06 0.06
-3.2: 1.11 0.35 0.01 0.04 0.07
-3.0: 1.05 0.33 0.01 0.03 0.07
-2.8: 0.93 0.29 0.00 0.02 0.10
-2.6: 1.29 0.40 0.00 0.03 0.17
-2.4: 1.31 0.42 0.00 0.03 0.18
-2.2: 1.25 0.41 0.00 0.02 0.17
-2.0: 1.30 0.44 0.00 0.02 0.18
-1.8: 1.43 0.49 0.00 0.02 0.21
-1.6: 1.54 0.53 0.00 0.01 0.25
-1.4: 1.61 0.56 0.00 0.01 0.27
-1.2: 1.72 0.61 0.00 0.01 0.31
-1.0: 1.58 0.52 0.00 0.01 0.37
-0.8: 0.71 0.21 0.00 0.00 0.23
-0.6: 0.25 0.06 0.00 0.00 0.10
-0.4: 0.43 0.10 0.00 0.01 0.18
-0.2: 0.61 0.15 0.00 0.01 0.26
0.0: 0.41 0.10 0.00 0.00 0.17
0.2: 0.02 0.00 0.00 0.00 0.01
1.6: 0.26 0.02 0.00 0.15 0.00
1.8: 1.18 0.12 0.00 0.64 0.01
2.0: 1.55 0.18 0.00 0.83 0.01
2.2: 1.03 0.14 0.00 0.55 0.01
2.4: 0.14 0.02 0.00 0.08 0.00
3.6: 0.01 0.00 0.00 0.00 0.00
3.8: 0.17 0.02 0.00 0.09 0.00
4.0: 0.09 0.01 0.00 0.05 0.00
4.2: 0.04 0.01 0.00 0.02 0.00
4.4: 0.50 0.07 0.00 0.24 0.00
4.6: 0.74 0.10 0.00 0.35 0.00
4.8: 0.72 0.10 0.00 0.35 0.00
5.0: 0.48 0.07 0.00 0.23 0.00
5.2: 0.06 0.01 0.00 0.02 0.00
5.4: 0.13 0.02 0.00 0.01 0.00
5.6: 0.10 0.01 0.00 0.01 0.00
5.8: 0.25 0.03 0.00 0.02 0.00
6.0: 0.27 0.04 0.00 0.02 0.00
6.2: 0.04 0.01 0.00 0.00 0.00
7.2: 0.02 0.00 0.00 0.00 0.00
7.4: 0.08 0.00 0.00 0.00 0.00
7.6: 0.27 0.01 0.00 0.00 0.00
7.8: 0.23 0.01 0.00 0.00 0.00
8.0: 0.24 0.01 0.01 0.00 0.00
8.2: 0.33 0.02 0.01 0.00 0.00
8.4: 0.47 0.02 0.02 0.00 0.00
8.6: 0.54 0.03 0.02 0.00 0.00
8.8: 0.63 0.03 0.03 0.01 0.00
9.0: 0.79 0.04 0.04 0.01 0.00
9.2: 0.82 0.04 0.05 0.01 0.00
9.4: 0.85 0.04 0.05 0.01 0.00
9.6: 0.78 0.04 0.04 0.01 0.00
9.8: 0.80 0.05 0.05 0.01 0.00
10.0: 0.75 0.04 0.06 0.01 0.00
10.2: 0.77 0.05 0.06 0.01 0.00
10.4: 0.80 0.05 0.05 0.01 0.00
10.6: 0.88 0.05 0.06 0.01 0.00
10.8: 0.84 0.05 0.06 0.01 0.01
11.0: 0.95 0.06 0.06 0.02 0.01

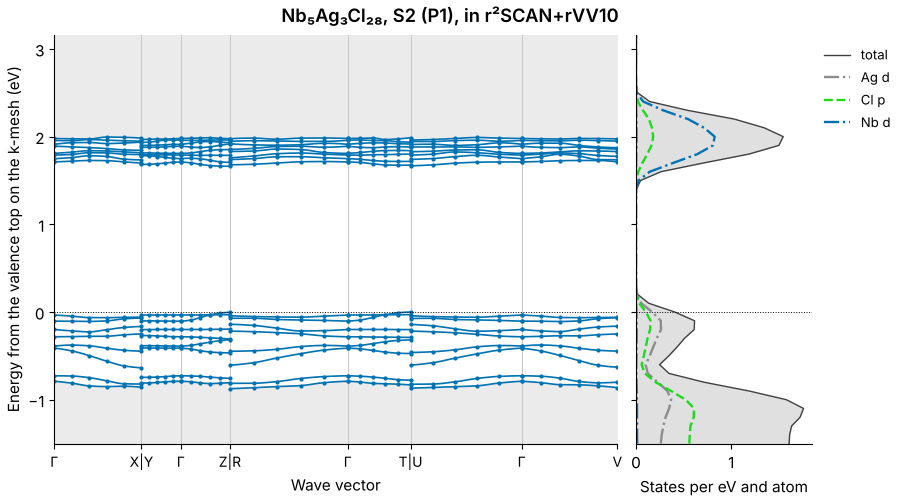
Bands and density of states of S2, in its cell of 36 atoms. The gap is 1.66 eV and direct to within 0.005 eV. The valence top lies at k = (0.00, 0.50, 0.50) in the calculated cell's axes with most weight on Ag d, and the conduction bottom at k = (0.00, 0.50, 0.00) in the calculated cell's axes with most on Nb d. Dots are calculated levels and lines join them in order of energy; only 16 bands round the valence top were kept, and any others lie in the grey areas.

S22, an ordered state of polymorph S19, has 36 atoms in the cell that was calculated.
Its relaxation, from the learned potential's structure, with the volume in Å³/atom, the pressure in GPa, the largest force in eV/Å and the energy in meV/atom above the last step's:
25.594 +1.09 0.327 +2.24
26.109 +0.79 0.317 +1.97
25.995 +0.25 0.074 +0.22
25.953 +0.03 0.029 0.00
Relaxed:
P1; a 6.332, b 9.578, c 15.962, α 83.2, β 81.2, γ 78.7
Nb 0.917 0.505 0.696
Nb 0.194 0.974 0.928
Nb 0.487 0.363 0.123
Nb 0.621 0.081 0.471
Nb 0.331 0.670 0.281
Ag 0.327 0.789 0.696
Ag 0.039 0.087 0.637
Ag 0.783 0.682 0.927
Cl 0.152 0.281 0.705
Cl 0.383 0.728 0.914
Cl 0.971 0.193 0.924
Cl 0.481 0.053 0.842
Cl 0.731 0.747 0.704
Cl 0.042 0.934 0.797
Cl 0.259 0.611 0.135
Cl 0.450 0.667 0.407
Cl 0.717 0.151 0.137
Cl 0.323 0.942 0.540
Cl 0.845 0.858 0.485
Cl 0.529 0.040 0.343
Cl 0.384 0.361 0.993
Cl 0.631 0.752 0.203
Cl 0.779 0.482 0.064
Cl 0.567 0.419 0.265
Cl 0.632 0.418 0.779
Cl 0.223 0.599 0.618
Cl 0.805 0.478 0.570
Cl 0.897 0.866 0.004
Cl 0.320 0.986 0.053
Cl 0.191 0.277 0.197
Cl 0.109 0.885 0.267
Cl 0.051 0.549 0.335
Cl 0.064 0.540 0.826
Cl 0.354 0.287 0.482
Cl 0.898 0.199 0.416
Cl 0.651 0.110 0.620
Nb has 6 Cl at 2.25–2.59 Å; Ag has 4 Cl at 2.48–2.79 Å.
By those neighbours, the Nb polyhedra share edges with one another and form isolated groups; the Ag polyhedra share edges with one another and form isolated groups. All the bonds between cations and anions together form sheets.

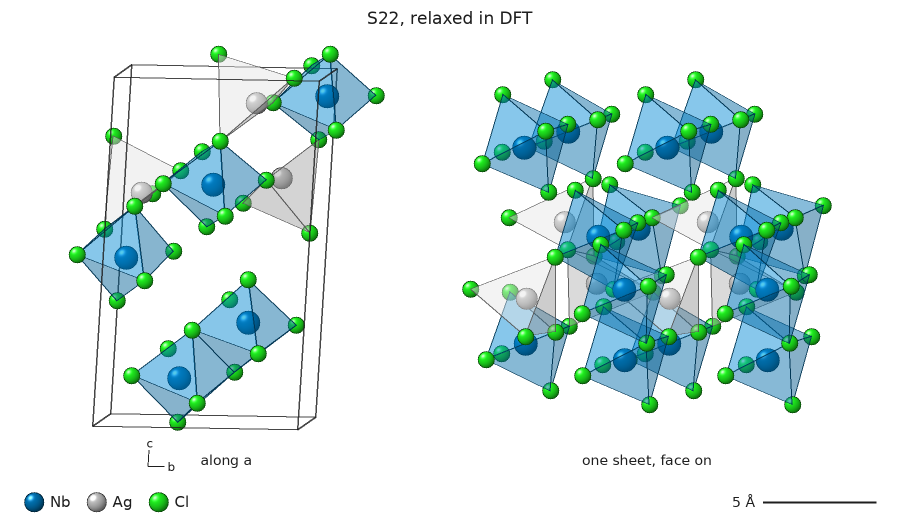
S22, relaxed in DFT, seen along a (left) and as one sheet, face on (right), with its conventional cell outlined. Polyhedra are drawn round Nb and Ag.

Volume 25.95 Å³/atom. Energy +6.5 meV/atom above DFT's lowest, where the learned potential had +5.0 above its own lowest of these.
On the final k-mesh, 4×3×2, the largest force is 0.046 eV/Å.
The gap is 1.80 eV, and direct to within 0.005 eV.
The valence top lies at k = (0.000, 0.333, 0.500) in the calculated cell's axes, and is 56% Ag d and 42% Cl p. Its inverse masses along x, y and z are 0.42, 0.00 and 0.03 per electron mass.
The conduction bottom lies at k = (0.000, 0.000, 0.500) in the calculated cell's axes, and is 85% Nb d and 13% Cl p. Its inverse masses along x, y and z are 0.34, 0.30 and 0.04 per electron mass.
The relaxation and the bands in r²SCAN+rVV10 took 3406 s on 16 CPU cores (AMD EPYC).
The density of states per eV and atom, smeared by 0.1 eV, against the energy in eV from the valence top. An orbital's share counts only what lies in the atoms' spheres. Energies with no states are left out. Columns: total, Cl p, Nb d, Ag d.
-4.8: 0.03 0.01 0.00 0.00
-4.6: 0.64 0.18 0.07 0.01
-4.4: 1.11 0.32 0.12 0.03
-4.2: 1.31 0.37 0.14 0.05
-4.0: 1.27 0.36 0.14 0.05
-3.8: 1.32 0.38 0.13 0.05
-3.6: 1.20 0.35 0.10 0.05
-3.4: 1.13 0.34 0.07 0.06
-3.2: 1.21 0.37 0.06 0.07
-3.0: 1.18 0.37 0.05 0.08
-2.8: 1.08 0.33 0.04 0.10
-2.6: 1.09 0.33 0.03 0.15
-2.4: 1.29 0.40 0.04 0.19
-2.2: 1.22 0.38 0.03 0.18
-2.0: 1.25 0.40 0.02 0.21
-1.8: 1.41 0.46 0.02 0.23
-1.6: 1.43 0.49 0.01 0.22
-1.4: 1.54 0.54 0.01 0.23
-1.2: 1.57 0.57 0.01 0.23
-1.0: 1.54 0.57 0.01 0.23
-0.8: 1.01 0.36 0.01 0.19
-0.6: 0.71 0.20 0.01 0.23
-0.4: 0.88 0.22 0.01 0.34
-0.2: 0.65 0.17 0.00 0.26
0.0: 0.40 0.10 0.00 0.16
0.2: 0.02 0.01 0.00 0.01
1.6: 0.02 0.00 0.01 0.00
1.8: 0.56 0.05 0.30 0.00
2.0: 1.37 0.15 0.74 0.01
2.2: 1.30 0.16 0.69 0.01
2.4: 0.77 0.10 0.41 0.00
2.6: 0.14 0.02 0.08 0.00
3.8: 0.03 0.00 0.02 0.00
4.0: 0.20 0.02 0.10 0.00
4.2: 0.07 0.01 0.03 0.00
4.4: 0.29 0.04 0.12 0.00
4.6: 0.57 0.08 0.27 0.00
4.8: 0.74 0.10 0.35 0.00
5.0: 0.48 0.07 0.23 0.00
5.2: 0.40 0.06 0.18 0.00
5.4: 0.16 0.02 0.05 0.00
5.6: 0.08 0.01 0.01 0.00
5.8: 0.14 0.02 0.01 0.00
6.0: 0.23 0.03 0.01 0.00
6.2: 0.20 0.03 0.01 0.00
6.4: 0.04 0.01 0.00 0.00
7.2: 0.02 0.00 0.00 0.00
7.4: 0.12 0.01 0.00 0.00
7.6: 0.16 0.01 0.00 0.00
7.8: 0.21 0.01 0.00 0.00
8.0: 0.32 0.02 0.00 0.00
8.2: 0.32 0.02 0.00 0.00
8.4: 0.37 0.02 0.00 0.00
8.6: 0.48 0.03 0.01 0.00
8.8: 0.54 0.03 0.01 0.00

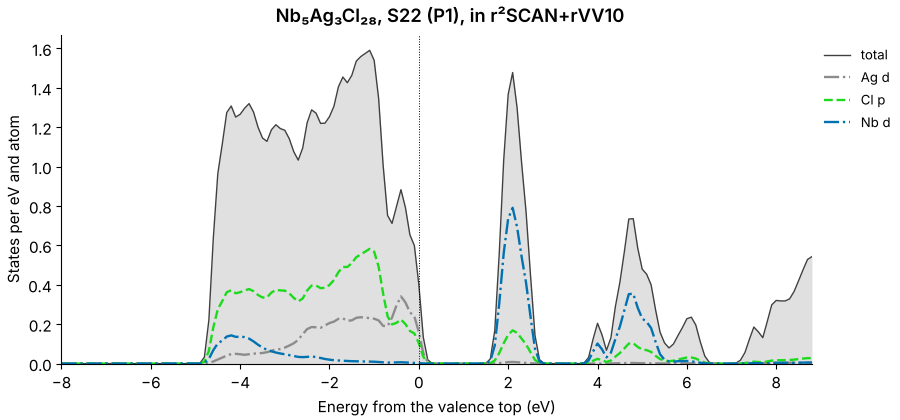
Density of states of S22, smeared by 0.1 eV. The gap on the k-mesh is 1.80 eV. The valence top has most weight on Ag d, and the conduction bottom on Nb d. No bands along a path were calculated for this cell of 36 atoms.

S27, an ordered state, has 36 atoms in the cell that was calculated.
Relaxed:
P1; a 6.264, b 9.556, c 16.045, α 94.2, β 99.1, γ 97.2
Nb 0.350 0.516 0.308
Nb 0.861 0.982 0.079
Nb 0.407 0.372 0.881
Nb 0.947 0.081 0.535
Nb 0.433 0.676 0.724
Ag 0.924 0.827 0.328
Ag 0.372 0.101 0.344
Ag 0.295 0.685 0.078
Cl 0.142 0.289 0.299
Cl 0.702 0.739 0.091
Cl 0.074 0.196 0.083
Cl 0.630 0.066 0.163
Cl 0.508 0.756 0.302
Cl 0.111 0.934 0.210
Cl 0.615 0.616 0.870
Cl 0.222 0.676 0.596
Cl 0.180 0.165 0.870
Cl 0.218 0.966 0.461
Cl 0.756 0.852 0.520
Cl 0.154 0.051 0.661
Cl 0.614 0.373 0.010
Cl 0.183 0.764 0.799
Cl 0.152 0.497 0.938
Cl 0.218 0.430 0.739
Cl 0.589 0.431 0.227
Cl 0.077 0.602 0.379
Cl 0.562 0.491 0.435
Cl 0.109 0.874 0.001
Cl 0.635 0.994 0.954
Cl 0.653 0.278 0.808
Cl 0.654 0.885 0.738
Cl 0.678 0.546 0.671
Cl 0.105 0.546 0.177
Cl 0.151 0.296 0.521
Cl 0.678 0.183 0.586
Cl 0.772 0.096 0.384
Nb has 6 Cl at 2.25–2.61 Å; Ag has 4 or 5 Cl at 2.49–2.97 Å.
By those neighbours, the Nb polyhedra share edges with one another and form isolated groups; the Ag polyhedra share corners and edges with one another and form isolated groups and chains. All the bonds between cations and anions together form sheets.
Volume 26.02 Å³/atom. Energy +6.6 meV/atom above DFT's lowest, where the learned potential had +5.5 above its own lowest of these.
On the final k-mesh, 4×3×2, the largest force is 0.025 eV/Å.
The gap is 1.62 eV, and the smallest direct one 1.65 eV.
The valence top lies at k = (0.500, 0.000, 0.500) in the calculated cell's axes, and is 59% Ag d and 39% Cl p. Its inverse masses along x, y and z are 0.55, 0.39 and 0.00 per electron mass.
The conduction bottom lies at k = (0.500, 0.333, 0.500) in the calculated cell's axes, and is 86% Nb d and 12% Cl p. Its inverse masses along x, y and z are 0.30, 0.12 and 0.22 per electron mass.
The relaxation and the bands in r²SCAN+rVV10 took 5219 s on 16 CPU cores (AMD EPYC).

S3, an ordered state, has 36 atoms in the cell that was calculated.
Its relaxation, from the learned potential's structure, with the volume in Å³/atom, the pressure in GPa, the largest force in eV/Å and the energy in meV/atom above the last step's:
25.315 +1.10 0.323 +2.21
25.825 +0.78 0.315 +2.08
25.610 +0.18 0.055 +0.03
25.656 +0.05 0.039 0.00
Relaxed:
P1; a 6.308, b 9.299, c 15.827, α 84.2, β 89.9, γ 89.7
Nb 0.896 0.492 0.304
Nb 0.386 0.003 0.076
Nb 0.894 0.611 0.882
Nb 0.411 0.869 0.528
Nb 0.895 0.296 0.731
Ag 0.897 0.194 0.476
Ag 0.384 0.142 0.333
Ag 0.884 0.230 0.126
Cl 0.734 0.489 0.437
Cl 0.499 0.254 0.079
Cl 0.245 0.775 0.085
Cl 0.674 0.928 0.161
Cl 0.078 0.447 0.177
Cl 0.192 0.044 0.209
Cl 0.738 0.078 0.737
Cl 0.047 0.553 0.741
Cl 0.055 0.828 0.868
Cl 0.568 0.868 0.391
Cl 0.519 0.127 0.521
Cl 0.236 0.914 0.651
Cl 0.725 0.608 0.010
Cl 0.081 0.300 0.604
Cl 0.198 0.215 0.803
Cl 0.611 0.418 0.664
Cl 0.594 0.564 0.232
Cl 0.201 0.375 0.380
Cl 0.769 0.231 0.302
Cl 0.552 0.989 0.949
Cl 0.073 0.103 0.007
Cl 0.594 0.688 0.807
Cl 0.183 0.485 0.943
Cl 0.741 0.351 0.869
Cl 0.047 0.712 0.304
Cl 0.264 0.645 0.524
Cl 0.721 0.793 0.592
Cl 0.101 0.971 0.443
Nb has 6 Cl at 2.25–2.64 Å; Ag has 5 or 6 Cl at 2.54–2.94 Å.
By those neighbours, the Nb polyhedra share edges with one another and form isolated groups; the Ag polyhedra share corners and edges with one another and form chains. All the bonds between cations and anions together form chains.

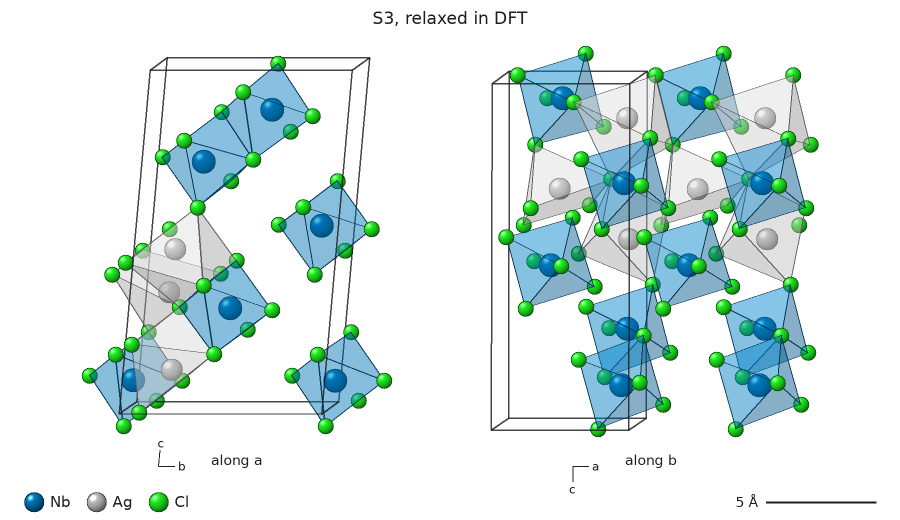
S3, relaxed in DFT, seen along a (left) and along b (right), with its conventional cell outlined. Polyhedra are drawn round Nb and Ag.

Volume 25.66 Å³/atom. Energy +1.5 meV/atom above DFT's lowest, where the learned potential had +1.0 above its own lowest of these.
On the final k-mesh, 4×3×2, the largest force is 0.041 eV/Å.
The gap is 1.50 eV, and the smallest direct one 1.52 eV.
The valence top lies at k = (0.500, 0.000, 0.000) in the calculated cell's axes, and is 64% Ag d and 34% Cl p. Its inverse masses along x, y and z are 0.10, 0.04 and 0.20 per electron mass.
The conduction bottom lies at k = (0.500, 0.333, 0.500) in the calculated cell's axes, and is 85% Nb d and 13% Cl p. Its inverse masses along x, y and z are 0.14, 0.08 and 0.10 per electron mass.
The relaxation and the bands in r²SCAN+rVV10 took 2740 s on 16 CPU cores (AMD EPYC).
The density of states per eV and atom, smeared by 0.1 eV, against the energy in eV from the valence top. An orbital's share counts only what lies in the atoms' spheres. Energies with no states are left out. Columns: total, Cl p, Nb s, Nb d, Ag s, Ag d.
-5.2: 0.02 0.01 0.00 0.00 0.00 0.00
-5.0: 0.25 0.07 0.02 0.03 0.00 0.00
-4.8: 0.49 0.14 0.02 0.06 0.00 0.01
-4.6: 1.27 0.36 0.05 0.13 0.01 0.03
-4.4: 1.53 0.44 0.06 0.17 0.00 0.04
-4.2: 1.34 0.39 0.04 0.14 0.00 0.03
-4.0: 1.26 0.36 0.02 0.11 0.00 0.05
-3.8: 1.23 0.36 0.02 0.09 0.00 0.05
-3.6: 1.09 0.33 0.01 0.07 0.00 0.05
-3.4: 1.09 0.34 0.01 0.05 0.00 0.07
-3.2: 1.20 0.38 0.01 0.04 0.00 0.08
-3.0: 0.93 0.30 0.00 0.03 0.00 0.08
-2.8: 1.12 0.35 0.00 0.03 0.00 0.13
-2.6: 1.27 0.41 0.00 0.03 0.00 0.15
-2.4: 1.28 0.42 0.00 0.02 0.00 0.15
-2.2: 1.27 0.43 0.00 0.02 0.00 0.16
-2.0: 1.40 0.48 0.00 0.02 0.00 0.19
-1.8: 1.52 0.52 0.00 0.01 0.00 0.24
-1.6: 1.63 0.57 0.00 0.01 0.00 0.26
-1.4: 1.79 0.64 0.00 0.01 0.00 0.30
-1.2: 1.51 0.50 0.00 0.01 0.00 0.35
-1.0: 0.93 0.27 0.00 0.01 0.00 0.30
-0.8: 0.48 0.12 0.00 0.00 0.00 0.18
-0.6: 0.24 0.05 0.00 0.00 0.00 0.11
-0.4: 0.40 0.09 0.00 0.00 0.00 0.18
-0.2: 0.64 0.15 0.00 0.01 0.00 0.28
0.0: 0.33 0.08 0.00 0.00 0.00 0.14
0.2: 0.02 0.00 0.00 0.00 0.00 0.01
1.4: 0.13 0.01 0.00 0.07 0.00 0.00
1.6: 0.81 0.08 0.00 0.44 0.00 0.00
1.8: 1.47 0.16 0.00 0.79 0.00 0.01
2.0: 1.37 0.17 0.00 0.73 0.00 0.01
2.2: 0.36 0.05 0.00 0.19 0.00 0.00
2.4: 0.01 0.00 0.00 0.00 0.00 0.00
3.6: 0.15 0.02 0.00 0.08 0.00 0.00
3.8: 0.12 0.01 0.00 0.06 0.00 0.00
4.0: 0.04 0.01 0.00 0.02 0.00 0.00
4.2: 0.39 0.05 0.00 0.19 0.00 0.00
4.4: 0.56 0.07 0.00 0.26 0.01 0.00
4.6: 0.76 0.11 0.00 0.37 0.00 0.00
4.8: 0.68 0.10 0.00 0.33 0.00 0.00
5.0: 0.11 0.02 0.00 0.04 0.00 0.00
5.2: 0.08 0.01 0.00 0.01 0.01 0.00
5.4: 0.09 0.01 0.00 0.01 0.01 0.00
5.6: 0.13 0.02 0.00 0.01 0.02 0.00
5.8: 0.31 0.04 0.00 0.02 0.05 0.00
6.0: 0.16 0.02 0.00 0.01 0.03 0.00
6.2: 0.03 0.00 0.00 0.00 0.01 0.00
7.2: 0.05 0.00 0.00 0.00 0.00 0.00
7.4: 0.13 0.01 0.00 0.00 0.00 0.00
7.6: 0.25 0.01 0.00 0.00 0.00 0.00
7.8: 0.27 0.01 0.01 0.00 0.00 0.00
8.0: 0.33 0.02 0.01 0.00 0.00 0.00
8.2: 0.38 0.02 0.01 0.00 0.00 0.00
8.4: 0.57 0.03 0.02 0.01 0.00 0.00

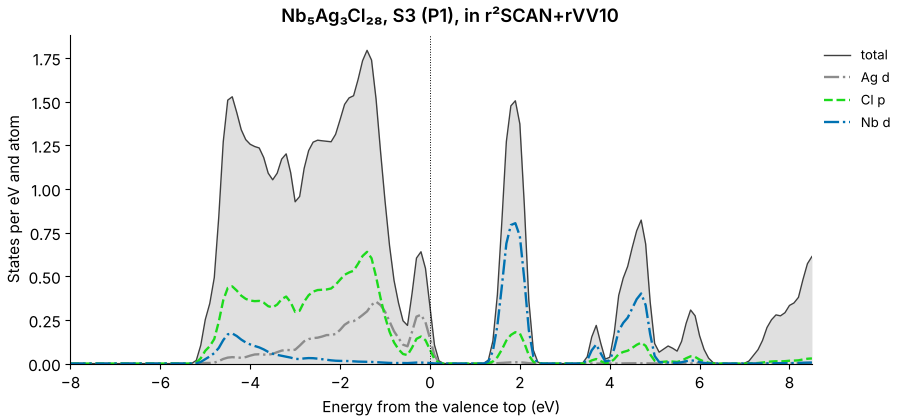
Density of states of S3, smeared by 0.1 eV. The gap on the k-mesh is 1.50 eV. The valence top has most weight on Ag d, and the conduction bottom on Nb d. No bands along a path were calculated for this cell of 36 atoms.

S368, an ordered state, has 36 atoms in the cell that was calculated.
Relaxed:
P1; a 6.372, b 10.808, c 13.917, α 88.9, β 80.6, γ 85.5
Nb 0.669 0.431 0.770
Nb 0.688 0.274 0.368
Nb 0.656 0.574 0.199
Nb 0.174 0.997 0.996
Nb 0.171 0.875 0.565
Ag 0.115 0.363 0.944
Ag 0.613 0.811 0.755
Ag 0.115 0.818 0.274
Cl 0.237 0.794 0.718
Cl 0.575 0.090 0.332
Cl 0.062 0.962 0.417
Cl 0.296 0.066 0.592
Cl 0.853 0.060 0.091
Cl 0.531 0.942 0.913
Cl 0.018 0.244 0.271
Cl 0.352 0.355 0.437
Cl 0.732 0.355 0.932
Cl 0.515 0.248 0.756
Cl 0.824 0.963 0.647
Cl 0.015 0.693 0.537
Cl 0.532 0.627 0.061
Cl 0.745 0.770 0.237
Cl 0.309 0.196 0.028
Cl 0.071 0.072 0.853
Cl 0.077 0.798 0.982
Cl 0.329 0.937 0.143
Cl 0.500 0.801 0.483
Cl 0.815 0.620 0.812
Cl 0.000 0.514 0.124
Cl 0.315 0.610 0.298
Cl 0.569 0.358 0.199
Cl 0.806 0.236 0.509
Cl 0.334 0.526 0.859
Cl 0.008 0.357 0.701
Cl 0.579 0.518 0.629
Cl 0.776 0.503 0.360
Nb has 5 or 6 Cl at 2.23–2.57 Å; Ag has 4 Cl at 2.48–2.96 Å.
By those neighbours, the Nb polyhedra share corners with one another and form isolated groups; no two Ag share an anion. All the bonds between cations and anions together form a three-dimensional network.
Volume 26.18 Å³/atom. Energy +15.3 meV/atom above DFT's lowest, where the learned potential had +15.6 above its own lowest of these.
On the final k-mesh, 4×2×2, the largest force is 0.050 eV/Å.
The gap is 1.38 eV, and the smallest direct one 1.43 eV.
The valence top lies at k = (0.000, 0.000, 0.000) in the calculated cell's axes, and is 54% Ag d and 44% Cl p. Its inverse masses along x, y and z are 0.41, 0.23 and 0.59 per electron mass.
The conduction bottom lies at k = (0.500, 0.500, 0.500) in the calculated cell's axes, and is 82% Nb d and 15% Cl p. Its inverse masses along x, y and z are 0.22, 0.10 and 0.03 per electron mass.
The relaxation and the bands in r²SCAN+rVV10 took 3839 s on 16 CPU cores (Intel(R) Xeon(R) Processor).

S4, an ordered state, has 36 atoms in the cell that was calculated.
Its relaxation, from the learned potential's structure, with the volume in Å³/atom, the pressure in GPa, the largest force in eV/Å and the energy in meV/atom above the last step's:
25.122 +1.13 0.319 +2.23
25.628 +0.79 0.311 +2.10
25.397 +0.20 0.069 +0.04
25.435 +0.04 0.033 0.00
Relaxed:
P1; a 6.302, b 11.155, c 13.554, α 89.9, β 89.7, γ 73.9
Nb 0.289 0.453 0.237
Nb 0.882 0.269 0.652
Nb 0.724 0.583 0.807
Nb 0.016 0.978 0.992
Nb 0.578 0.844 0.450
Ag 0.851 0.322 0.095
Ag 0.961 0.118 0.354
Ag 0.500 0.035 0.215
Cl 0.435 0.805 0.296
Cl 0.135 0.084 0.673
Cl 0.716 0.921 0.587
Cl 0.350 0.065 0.427
Cl 0.272 0.068 0.924
Cl 0.747 0.903 0.080
Cl 0.721 0.237 0.505
Cl 0.124 0.359 0.571
Cl 0.225 0.364 0.080
Cl 0.585 0.245 0.251
Cl 0.850 0.912 0.346
Cl 0.824 0.651 0.459
Cl 0.878 0.616 0.952
Cl 0.476 0.769 0.780
Cl 0.733 0.175 0.981
Cl 0.097 0.069 0.157
Cl 0.278 0.797 0.032
Cl 0.910 0.916 0.844
Cl 0.297 0.794 0.534
Cl 0.028 0.635 0.209
Cl 0.478 0.492 0.885
Cl 0.001 0.626 0.713
Cl 0.604 0.217 0.739
Cl 0.989 0.354 0.809
Cl 0.565 0.524 0.152
Cl 0.043 0.356 0.312
Cl 0.404 0.505 0.387
Cl 0.613 0.493 0.650
Nb has 6 Cl at 2.25–2.63 Å; Ag has 5 or 6 Cl at 2.52–3.00 Å.
By those neighbours, the Nb polyhedra share edges with one another and form isolated groups; the Ag polyhedra share corners and edges with one another and form chains. All the bonds between cations and anions together form chains.

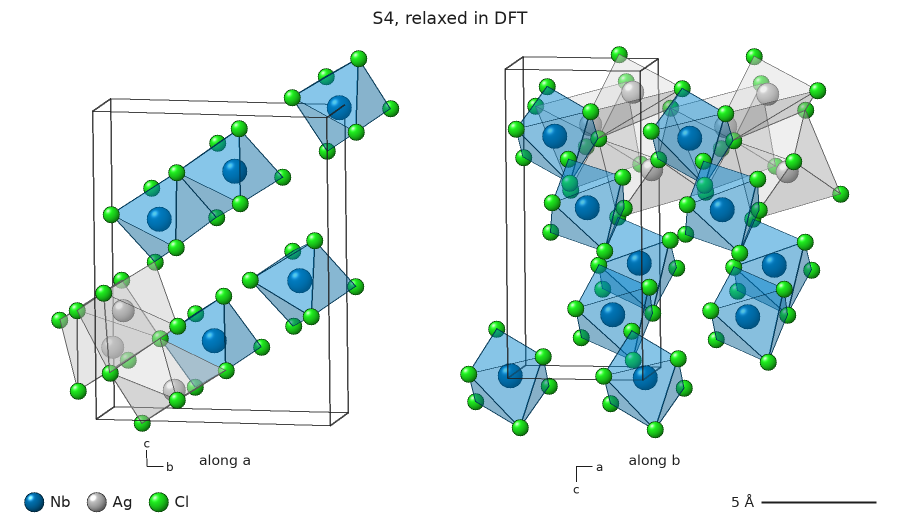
S4, relaxed in DFT, seen along a (left) and along b (right), with its conventional cell outlined. Polyhedra are drawn round Nb and Ag.

Volume 25.44 Å³/atom. Energy +2.1 meV/atom above DFT's lowest, where the learned potential had +1.8 above its own lowest of these.
On the final k-mesh, 4×2×2, the largest force is 0.045 eV/Å.
The gap is 1.65 eV, and the smallest direct one 1.67 eV.
The valence top lies at k = (0.000, 0.500, 0.000) in the calculated cell's axes, and is 58% Ag d and 41% Cl p. Its inverse masses along x, y and z are 0.44, 0.24 and 0.04 per electron mass.
The conduction bottom lies at k = (0.500, 0.000, 0.500) in the calculated cell's axes, and is 85% Nb d and 13% Cl p. Its inverse masses along x, y and z are 0.22, 0.10 and 0.01 per electron mass.
The relaxation and the bands in r²SCAN+rVV10 took 4517 s on 16 CPU cores (Intel(R) Xeon(R) Processor).
The density of states per eV and atom, smeared by 0.1 eV, against the energy in eV from the valence top. An orbital's share counts only what lies in the atoms' spheres. Energies with no states are left out. Columns: total, Cl p, Nb s, Nb d, Ag d.
-5.0: 0.08 0.02 0.01 0.01 0.00
-4.8: 0.44 0.13 0.02 0.05 0.01
-4.6: 0.90 0.26 0.04 0.10 0.02
-4.4: 1.27 0.36 0.05 0.14 0.03
-4.2: 1.42 0.41 0.05 0.16 0.04
-4.0: 1.31 0.38 0.03 0.12 0.04
-3.8: 1.24 0.36 0.02 0.10 0.05
-3.6: 1.16 0.34 0.01 0.08 0.05
-3.4: 1.18 0.36 0.01 0.06 0.06
-3.2: 1.09 0.34 0.01 0.05 0.07
-3.0: 1.02 0.33 0.01 0.04 0.07
-2.8: 1.00 0.32 0.00 0.03 0.10
-2.6: 1.30 0.42 0.00 0.04 0.15
-2.4: 1.29 0.42 0.00 0.03 0.16
-2.2: 1.19 0.39 0.00 0.02 0.16
-2.0: 1.29 0.42 0.00 0.02 0.20
-1.8: 1.46 0.48 0.00 0.02 0.27
-1.6: 1.51 0.51 0.00 0.01 0.26
-1.4: 1.65 0.58 0.00 0.01 0.28
-1.2: 1.77 0.64 0.00 0.01 0.30
-1.0: 1.40 0.48 0.00 0.01 0.30
-0.8: 0.67 0.19 0.00 0.00 0.21
-0.6: 0.27 0.07 0.00 0.00 0.10
-0.4: 0.52 0.12 0.00 0.01 0.23
-0.2: 0.63 0.15 0.00 0.01 0.27
0.0: 0.42 0.10 0.00 0.00 0.18
0.2: 0.02 0.01 0.00 0.00 0.01
1.4: 0.01 0.00 0.00 0.00 0.00
1.6: 0.32 0.03 0.00 0.18 0.00
1.8: 1.13 0.12 0.00 0.61 0.01
2.0: 1.46 0.17 0.00 0.78 0.01
2.2: 1.09 0.14 0.00 0.58 0.01
2.4: 0.15 0.02 0.00 0.08 0.00
3.6: 0.03 0.00 0.00 0.01 0.00
3.8: 0.18 0.02 0.00 0.09 0.00
4.0: 0.17 0.02 0.00 0.08 0.00
4.2: 0.26 0.03 0.00 0.12 0.00
4.4: 0.45 0.06 0.00 0.22 0.00
4.6: 0.51 0.07 0.00 0.25 0.00
4.8: 0.63 0.09 0.00 0.30 0.00
5.0: 0.52 0.08 0.00 0.25 0.00
5.2: 0.09 0.01 0.00 0.03 0.00
5.4: 0.10 0.01 0.00 0.01 0.00
5.6: 0.08 0.01 0.00 0.00 0.00
5.8: 0.19 0.03 0.00 0.01 0.00
6.0: 0.26 0.04 0.00 0.02 0.00
6.2: 0.13 0.02 0.00 0.01 0.00
6.4: 0.02 0.00 0.00 0.00 0.00
7.2: 0.01 0.00 0.00 0.00 0.00
7.4: 0.03 0.00 0.00 0.00 0.00
7.6: 0.23 0.01 0.00 0.00 0.00
7.8: 0.25 0.01 0.01 0.00 0.00
8.0: 0.32 0.02 0.01 0.00 0.00
8.2: 0.38 0.02 0.01 0.00 0.00
8.4: 0.44 0.02 0.02 0.00 0.00
8.6: 0.49 0.02 0.02 0.01 0.00

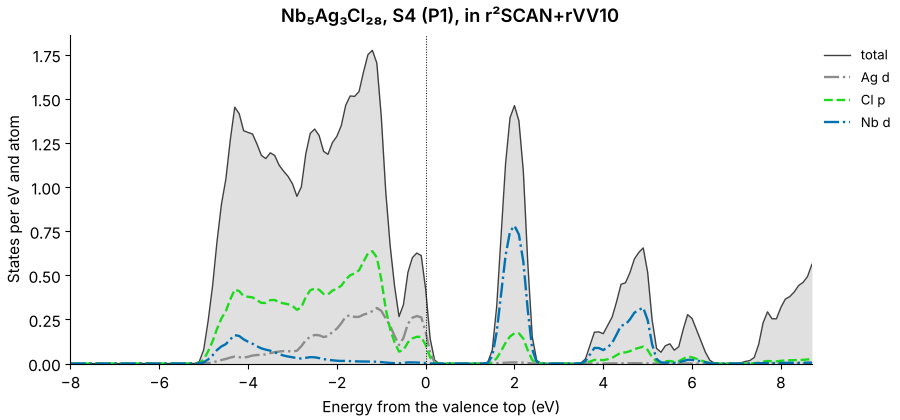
Density of states of S4, smeared by 0.1 eV. The gap on the k-mesh is 1.65 eV. The valence top has most weight on Ag d, and the conduction bottom on Nb d. No bands along a path were calculated for this cell of 36 atoms.

S473, an ordered state, has 36 atoms in the cell that was calculated.
Relaxed:
P1; a 6.142, b 11.281, c 15.353, α 95.0, β 97.7, γ 105.4
Nb 0.871 0.737 0.723
Nb 0.237 0.590 0.261
Nb 0.683 0.136 0.498
Nb 0.984 0.288 0.896
Nb 0.853 0.051 0.073
Ag 0.197 0.305 0.395
Ag 0.817 0.518 0.460
Ag 0.287 0.642 0.562
Cl 0.481 0.230 0.585
Cl 0.986 0.360 0.528
Cl 0.534 0.225 0.372
Cl 0.910 0.095 0.614
Cl 0.415 0.950 0.469
Cl 0.972 0.394 0.274
Cl 0.052 0.596 0.124
Cl 0.132 0.621 0.745
Cl 0.771 0.728 0.860
Cl 0.590 0.543 0.658
Cl 0.964 0.745 0.565
Cl 0.487 0.485 0.221
Cl 0.427 0.564 0.423
Cl 0.591 0.835 0.672
Cl 0.144 0.924 0.757
Cl 0.506 0.779 0.277
Cl 0.012 0.680 0.346
Cl 0.670 0.147 0.808
Cl 0.986 0.882 0.086
Cl 0.083 0.097 0.943
Cl 0.183 0.180 0.160
Cl 0.197 0.311 0.785
Cl 0.296 0.397 0.001
Cl 0.918 0.079 0.400
Cl 0.546 0.944 0.965
Cl 0.639 0.048 0.182
Cl 0.823 0.447 0.888
Cl 0.764 0.245 0.030
Nb has 6 Cl at 2.26–2.68 Å; Ag has 4 or 5 Cl at 2.52–2.85 Å.
By those neighbours, the Nb polyhedra share edges with one another and form isolated groups; the Ag polyhedra share corners with one another and form chains. All the bonds between cations and anions together form isolated groups and chains.
Volume 28.00 Å³/atom. Energy +22.4 meV/atom above DFT's lowest, where the learned potential had +17.8 above its own lowest of these.
On the final k-mesh, 4×2×2, the largest force is 0.049 eV/Å.
The gap is 1.71 eV, and direct to within 0.005 eV.
The valence top lies at k = (0.500, 0.500, 0.000) in the calculated cell's axes, and is 65% Ag d and 33% Cl p. Its inverse masses along x, y and z are 0.29, 0.10 and 0.00 per electron mass.
The conduction bottom lies at k = (0.500, 0.000, 0.000) in the calculated cell's axes, and is 84% Nb d and 14% Cl p. Its inverse masses along x, y and z are 0.42, 0.08 and 0.05 per electron mass.
The relaxation and the bands in r²SCAN+rVV10 took 3704 s on 16 CPU cores (AMD EPYC).

S5, an ordered state, has 36 atoms in the cell that was calculated.
Its relaxation, from the learned potential's structure, with the volume in Å³/atom, the pressure in GPa, the largest force in eV/Å and the energy in meV/atom above the last step's:
25.228 +1.11 0.327 +2.44
25.736 +0.78 0.319 +2.33
25.567 +0.26 0.089 +0.30
25.518 +0.03 0.036 0.00
Relaxed:
P1; a 6.292, b 9.329, c 15.728, α 84.3, β 89.7, γ 89.8
Nb 0.810 0.495 0.308
Nb 0.295 0.017 0.072
Nb 0.800 0.618 0.880
Nb 0.324 0.901 0.534
Nb 0.817 0.314 0.720
Ag 0.287 0.162 0.336
Ag 0.807 0.962 0.335
Ag 0.802 0.278 0.102
Cl 0.975 0.719 0.301
Cl 0.408 0.267 0.075
Cl 0.151 0.792 0.086
Cl 0.586 0.945 0.157
Cl 0.678 0.247 0.297
Cl 0.097 0.068 0.207
Cl 0.093 0.498 0.941
Cl 0.519 0.432 0.662
Cl 0.963 0.836 0.867
Cl 0.480 0.132 0.513
Cl 0.007 0.028 0.466
Cl 0.181 0.935 0.664
Cl 0.631 0.618 0.009
Cl 0.987 0.317 0.593
Cl 0.116 0.237 0.797
Cl 0.959 0.569 0.737
Cl 0.520 0.580 0.229
Cl 0.117 0.393 0.381
Cl 0.642 0.506 0.436
Cl 0.461 0.999 0.945
Cl 0.982 0.114 0.002
Cl 0.502 0.701 0.804
Cl 0.663 0.094 0.734
Cl 0.655 0.366 0.865
Cl 0.003 0.459 0.176
Cl 0.152 0.685 0.522
Cl 0.633 0.796 0.582
Cl 0.431 0.881 0.379
Nb has 6 Cl at 2.26–2.59 Å; Ag has 3 to 6 Cl at 2.49–3.03 Å (uncounted ones from 3.07).
By those neighbours, the Nb polyhedra share edges with one another and form isolated groups; the Ag polyhedra share edges with one another and form isolated groups and chains. All the bonds between cations and anions together form isolated groups and sheets.

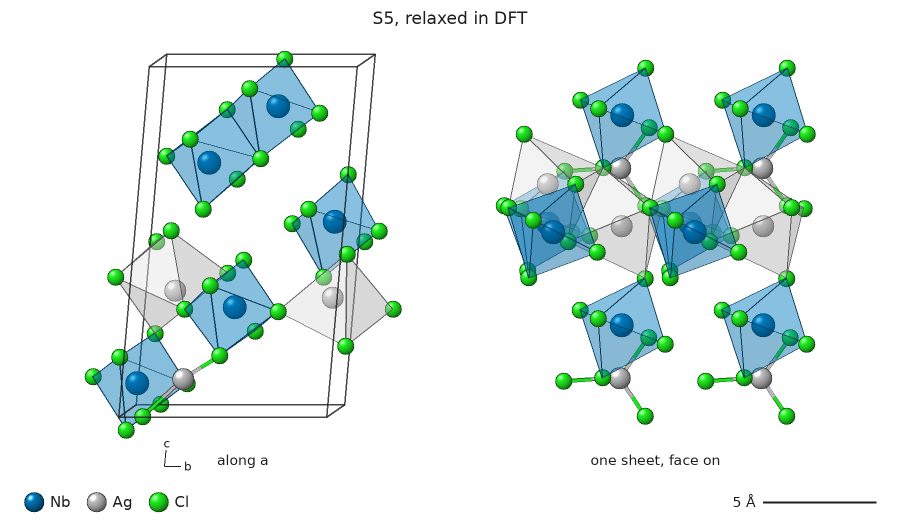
S5, relaxed in DFT, seen along a (left) and as one sheet, face on (right), with its conventional cell outlined. Polyhedra are drawn round Nb and Ag where four to nine neighbours enclose it.

Volume 25.52 Å³/atom. Energy +1.9 meV/atom above DFT's lowest, where the learned potential had +2.1 above its own lowest of these.
On the final k-mesh, 4×3×2, the largest force is 0.038 eV/Å.
The gap is 1.62 eV, and direct to within 0.005 eV.
The valence top lies at k = (0.500, 0.000, 0.000) in the calculated cell's axes, and is 61% Ag d and 37% Cl p. Its inverse masses along x, y and z are 0.23, 0.26 and 0.00 per electron mass.
The conduction bottom lies at k = (0.500, 0.000, 0.500) in the calculated cell's axes, and is 86% Nb d and 12% Cl p. Its inverse masses along x, y and z are 0.65, 0.15 and 0.07 per electron mass.
The relaxation and the bands in r²SCAN+rVV10 took 1549 s on 16 CPU cores (AMD EPYC).
The density of states per eV and atom, smeared by 0.1 eV, against the energy in eV from the valence top. An orbital's share counts only what lies in the atoms' spheres. Energies with no states are left out. Columns: total, Cl p, Nb s, Nb d, Ag d.
-5.0: 0.08 0.02 0.00 0.01 0.00
-4.8: 0.38 0.11 0.02 0.04 0.01
-4.6: 1.06 0.30 0.05 0.11 0.03
-4.4: 1.19 0.34 0.05 0.13 0.04
-4.2: 1.27 0.37 0.04 0.14 0.04
-4.0: 1.32 0.38 0.03 0.13 0.04
-3.8: 1.28 0.37 0.02 0.11 0.05
-3.6: 1.20 0.35 0.02 0.08 0.06
-3.4: 1.15 0.35 0.01 0.06 0.07
-3.2: 1.17 0.37 0.01 0.05 0.08
-3.0: 1.09 0.34 0.01 0.04 0.08
-2.8: 1.04 0.32 0.00 0.03 0.12
-2.6: 1.20 0.37 0.00 0.03 0.17
-2.4: 1.20 0.39 0.00 0.03 0.15
-2.2: 1.25 0.41 0.00 0.02 0.17
-2.0: 1.33 0.43 0.00 0.02 0.22
-1.8: 1.53 0.51 0.00 0.01 0.26
-1.6: 1.55 0.52 0.00 0.01 0.28
-1.4: 1.60 0.55 0.00 0.01 0.29
-1.2: 1.65 0.59 0.00 0.01 0.27
-1.0: 1.53 0.55 0.00 0.01 0.27
-0.8: 0.71 0.21 0.00 0.00 0.21
-0.6: 0.34 0.08 0.00 0.00 0.14
-0.4: 0.58 0.14 0.00 0.01 0.24
-0.2: 0.58 0.14 0.00 0.01 0.24
0.0: 0.24 0.06 0.00 0.00 0.10
0.2: 0.01 0.00 0.00 0.00 0.00
1.4: 0.01 0.00 0.00 0.00 0.00
1.6: 0.25 0.02 0.00 0.14 0.00
1.8: 1.16 0.12 0.00 0.63 0.01
2.0: 1.46 0.17 0.00 0.78 0.01
2.2: 1.08 0.14 0.00 0.57 0.00
2.4: 0.21 0.03 0.00 0.11 0.00
3.8: 0.10 0.01 0.00 0.05 0.00
4.0: 0.32 0.04 0.00 0.15 0.00
4.2: 0.18 0.02 0.00 0.08 0.00
4.4: 0.39 0.05 0.00 0.19 0.00
4.6: 0.60 0.09 0.00 0.29 0.00
4.8: 0.59 0.08 0.00 0.28 0.00
5.0: 0.56 0.08 0.00 0.26 0.00
5.2: 0.12 0.02 0.00 0.04 0.00
5.4: 0.10 0.01 0.00 0.01 0.00
5.6: 0.09 0.01 0.00 0.01 0.00
5.8: 0.24 0.03 0.00 0.02 0.00
6.0: 0.21 0.03 0.00 0.02 0.00
6.2: 0.11 0.02 0.00 0.01 0.00
6.4: 0.01 0.00 0.00 0.00 0.00
7.2: 0.01 0.00 0.00 0.00 0.00
7.4: 0.08 0.00 0.00 0.00 0.00
7.6: 0.28 0.01 0.00 0.00 0.00
7.8: 0.23 0.01 0.01 0.00 0.00
8.0: 0.27 0.01 0.01 0.00 0.00
8.2: 0.42 0.02 0.01 0.00 0.00
8.4: 0.41 0.02 0.01 0.00 0.00
8.6: 0.53 0.03 0.02 0.01 0.00

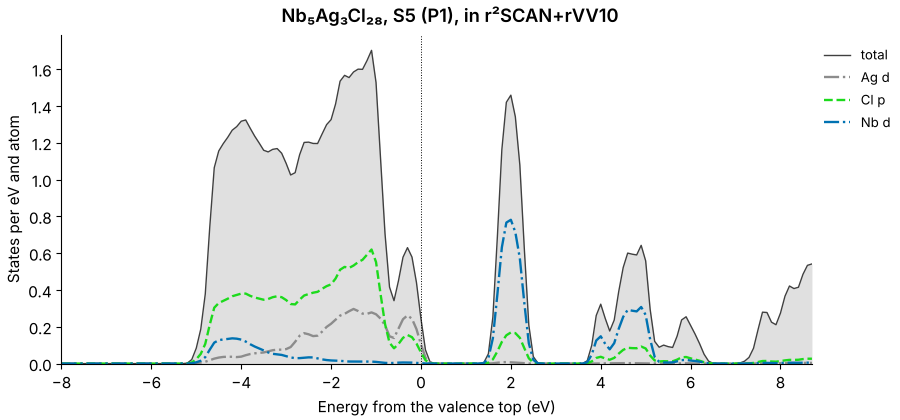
Density of states of S5, smeared by 0.1 eV. The gap on the k-mesh is 1.62 eV. The valence top has most weight on Ag d, and the conduction bottom on Nb d. No bands along a path were calculated for this cell of 36 atoms.

S7, an ordered state, has 36 atoms in the cell that was calculated.
Its relaxation, from the learned potential's structure, with the volume in Å³/atom, the pressure in GPa, the largest force in eV/Å and the energy in meV/atom above the last step's:
25.449 +1.11 0.321 +1.98
25.961 +0.80 0.310 +1.66
25.839 +0.13 0.049 +0.04
25.857 +0.06 0.024 0.00
Relaxed:
P1; a 6.305, b 10.971, c 13.867, α 87.8, β 78.4, γ 82.2
Nb 0.663 0.436 0.766
Nb 0.658 0.275 0.359
Nb 0.667 0.588 0.204
Nb 0.181 0.989 0.013
Nb 0.145 0.866 0.549
Ag 0.100 0.364 0.966
Ag 0.548 0.805 0.757
Ag 0.776 0.066 0.798
Cl 0.182 0.799 0.717
Cl 0.543 0.097 0.327
Cl 0.042 0.935 0.405
Cl 0.229 0.058 0.586
Cl 0.834 0.071 0.081
Cl 0.563 0.916 0.923
Cl 0.008 0.229 0.268
Cl 0.314 0.368 0.431
Cl 0.737 0.347 0.924
Cl 0.514 0.251 0.752
Cl 0.758 0.952 0.637
Cl 0.009 0.680 0.542
Cl 0.572 0.628 0.056
Cl 0.783 0.767 0.235
Cl 0.324 0.181 0.028
Cl 0.134 0.071 0.851
Cl 0.088 0.803 0.978
Cl 0.289 0.925 0.157
Cl 0.497 0.793 0.483
Cl 0.796 0.616 0.804
Cl 0.028 0.502 0.129
Cl 0.319 0.637 0.292
Cl 0.570 0.370 0.196
Cl 0.766 0.232 0.504
Cl 0.313 0.521 0.863
Cl 0.007 0.355 0.688
Cl 0.551 0.517 0.627
Cl 0.768 0.495 0.362
Nb has 6 Cl at 2.25–2.61 Å; Ag has 4 Cl at 2.49–2.69 Å.
By those neighbours, the Nb polyhedra share edges with one another and form isolated groups; the Ag polyhedra share edges with one another and form isolated groups. All the bonds between cations and anions together form sheets.

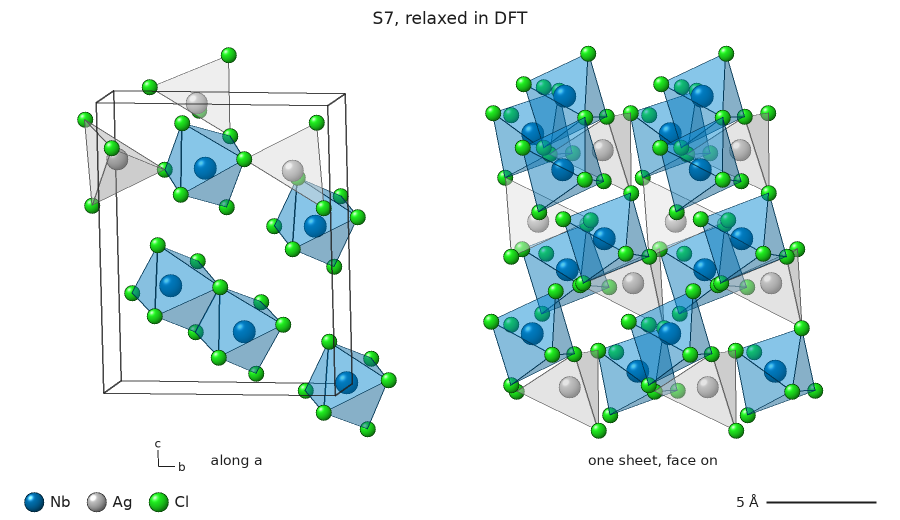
S7, relaxed in DFT, seen along a (left) and as one sheet, face on (right), with its conventional cell outlined. Polyhedra are drawn round Nb and Ag.

Volume 25.86 Å³/atom. Energy +4.2 meV/atom above DFT's lowest, where the learned potential had +2.4 above its own lowest of these.
On the final k-mesh, 4×2×2, the largest force is 0.035 eV/Å.
The gap is 1.77 eV, and the smallest direct one 1.80 eV.
The valence top lies at k = (0.500, 0.000, 0.500) in the calculated cell's axes, and is 63% Ag d and 35% Cl p. Its inverse masses along x, y and z are 0.38, 0.09 and 0.08 per electron mass.
The conduction bottom lies at k = (0.000, 0.500, 0.500) in the calculated cell's axes, and is 85% Nb d and 12% Cl p. Its inverse masses along x, y and z are 0.41, 0.48 and 0.10 per electron mass.
The relaxation and the bands in r²SCAN+rVV10 took 3046 s on 16 CPU cores (AMD EPYC).
The density of states per eV and atom, smeared by 0.1 eV, against the energy in eV from the valence top. An orbital's share counts only what lies in the atoms' spheres. Energies with no states are left out. Columns: total, Cl p, Nb s, Nb d, Ag d.
-4.8: 0.02 0.01 0.00 0.00 0.00
-4.6: 0.56 0.16 0.03 0.06 0.01
-4.4: 1.12 0.32 0.05 0.12 0.03
-4.2: 1.38 0.40 0.06 0.15 0.05
-4.0: 1.31 0.38 0.04 0.14 0.04
-3.8: 1.30 0.37 0.02 0.12 0.05
-3.6: 1.30 0.38 0.02 0.10 0.06
-3.4: 1.19 0.36 0.01 0.07 0.07
-3.2: 1.12 0.35 0.01 0.05 0.06
-3.0: 1.18 0.37 0.01 0.05 0.08
-2.8: 0.95 0.30 0.01 0.03 0.08
-2.6: 1.01 0.31 0.00 0.03 0.13
-2.4: 1.33 0.41 0.00 0.04 0.18
-2.2: 1.29 0.41 0.00 0.03 0.18
-2.0: 1.37 0.45 0.00 0.02 0.19
-1.8: 1.35 0.46 0.00 0.02 0.20
-1.6: 1.36 0.45 0.00 0.01 0.24
-1.4: 1.49 0.52 0.00 0.01 0.24
-1.2: 1.58 0.57 0.00 0.01 0.24
-1.0: 1.65 0.60 0.00 0.01 0.26
-0.8: 1.11 0.38 0.00 0.01 0.24
-0.6: 0.60 0.16 0.00 0.00 0.20
-0.4: 0.77 0.19 0.00 0.01 0.31
-0.2: 0.77 0.19 0.00 0.01 0.31
0.0: 0.39 0.10 0.00 0.00 0.16
0.2: 0.02 0.00 0.00 0.00 0.01
1.6: 0.03 0.00 0.00 0.01 0.00
1.8: 0.56 0.05 0.00 0.31 0.00
2.0: 1.35 0.14 0.00 0.73 0.01
2.2: 1.34 0.16 0.00 0.72 0.01
2.4: 0.79 0.10 0.00 0.42 0.00
2.6: 0.10 0.01 0.00 0.05 0.00
3.8: 0.02 0.00 0.00 0.01 0.00
4.0: 0.22 0.03 0.00 0.11 0.00
4.2: 0.05 0.01 0.00 0.02 0.00
4.4: 0.18 0.02 0.00 0.08 0.00
4.6: 0.68 0.09 0.00 0.32 0.00
4.8: 0.74 0.10 0.00 0.35 0.00
5.0: 0.56 0.08 0.00 0.27 0.00
5.2: 0.31 0.05 0.00 0.14 0.00
5.4: 0.15 0.02 0.00 0.04 0.00
5.6: 0.12 0.02 0.00 0.01 0.00
5.8: 0.15 0.02 0.00 0.01 0.00
6.0: 0.23 0.03 0.00 0.01 0.00
6.2: 0.20 0.03 0.00 0.01 0.00
6.4: 0.01 0.00 0.00 0.00 0.00
7.2: 0.01 0.00 0.00 0.00 0.00
7.4: 0.05 0.00 0.00 0.00 0.00
7.6: 0.19 0.01 0.00 0.00 0.00
7.8: 0.24 0.01 0.01 0.00 0.00
8.0: 0.34 0.02 0.01 0.00 0.00
8.2: 0.39 0.02 0.02 0.00 0.00
8.4: 0.39 0.02 0.02 0.00 0.00
8.6: 0.38 0.02 0.01 0.00 0.00
8.8: 0.51 0.03 0.02 0.01 0.00

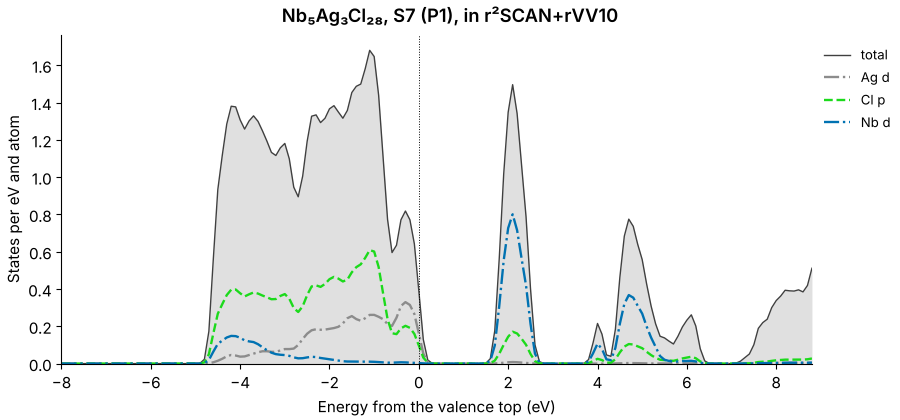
Density of states of S7, smeared by 0.1 eV. The gap on the k-mesh is 1.77 eV. The valence top has most weight on Ag d, and the conduction bottom on Nb d. No bands along a path were calculated for this cell of 36 atoms.

S9, an ordered state, has 36 atoms in the cell that was calculated.
Its relaxation, from the learned potential's structure, with the volume in Å³/atom, the pressure in GPa, the largest force in eV/Å and the energy in meV/atom above the last step's:
25.249 +1.11 0.330 +2.79
25.758 +0.77 0.324 +2.64
25.633 +0.49 0.183 +0.96
25.562 +0.27 0.083 +0.29
25.526 +0.12 0.071 +0.07
25.579 -0.02 0.062 +0.10
25.568 +0.06 0.013 0.00
Relaxed:
P1; a 6.327, b 9.271, c 15.773, α 84.2, β 90.0, γ 89.7
Nb 0.475 0.551 0.783
Nb 0.476 0.739 0.358
Nb 0.477 0.424 0.203
Nb 0.985 0.032 0.008
Nb 0.982 0.125 0.563
Ag 0.478 0.433 0.534
Ag 0.488 0.808 0.958
Ag 0.983 0.879 0.756
Cl 0.816 0.158 0.695
Cl 0.643 0.954 0.346
Cl 0.139 0.115 0.430
Cl 0.845 0.891 0.566
Cl 0.297 0.931 0.078
Cl 0.128 0.259 0.000
Cl 0.173 0.820 0.287
Cl 0.765 0.610 0.421
Cl 0.289 0.587 0.911
Cl 0.178 0.658 0.703
Cl 0.288 0.043 0.635
Cl 0.089 0.377 0.561
Cl 0.640 0.425 0.075
Cl 0.317 0.207 0.218
Cl 0.873 0.781 0.006
Cl 0.177 0.993 0.874
Cl 0.697 0.109 0.924
Cl 0.821 0.046 0.137
Cl 0.663 0.212 0.489
Cl 0.776 0.479 0.858
Cl 0.185 0.550 0.146
Cl 0.775 0.346 0.279
Cl 0.316 0.737 0.488
Cl 0.627 0.682 0.217
Cl 0.595 0.808 0.784
Cl 0.341 0.325 0.778
Cl 0.663 0.551 0.653
Cl 0.323 0.482 0.347
Nb has 6 Cl at 2.25–2.61 Å; Ag has 5 Cl at 2.52–3.03 Å (uncounted ones from 3.10).
By those neighbours, the Nb polyhedra share edges with one another and form isolated groups; the Ag polyhedra share corners with one another and form isolated groups and chains. All the bonds between cations and anions together form sheets.

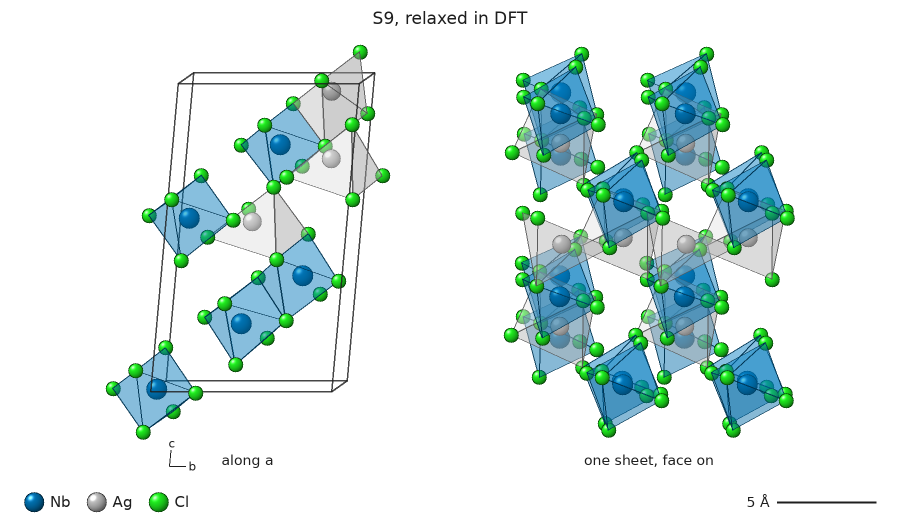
S9, relaxed in DFT, seen along a (left) and as one sheet, face on (right), with its conventional cell outlined. Polyhedra are drawn round Nb and Ag.

Volume 25.57 Å³/atom. Energy +3.6 meV/atom above DFT's lowest, where the learned potential had +3.6 above its own lowest of these.
On the final k-mesh, 4×3×2, the largest force is 0.029 eV/Å.
The gap is 1.48 eV, and direct.
The valence top lies at k = (0.500, 0.000, 0.500) in the calculated cell's axes, and is 64% Ag d and 34% Cl p. Its inverse masses along x, y and z are 0.12, 0.06 and 0.01 per electron mass.
The conduction bottom lies at k = (0.500, 0.000, 0.500) in the calculated cell's axes, and is 85% Nb d and 13% Cl p. Its inverse masses along x, y and z are 0.09, 0.20 and 0.07 per electron mass.
The relaxation and the bands in r²SCAN+rVV10 took 3666 s on 16 CPU cores (Intel(R) Xeon(R) Processor).
The density of states per eV and atom, smeared by 0.1 eV, against the energy in eV from the valence top. An orbital's share counts only what lies in the atoms' spheres. Energies with no states are left out. Columns: total, Cl p, Nb s, Nb d, Ag s, Ag d.
-5.2: 0.01 0.00 0.00 0.00 0.00 0.00
-5.0: 0.34 0.10 0.02 0.04 0.00 0.00
-4.8: 0.56 0.16 0.03 0.06 0.00 0.01
-4.6: 1.08 0.31 0.04 0.12 0.00 0.02
-4.4: 1.68 0.48 0.06 0.19 0.00 0.04
-4.2: 1.20 0.35 0.04 0.12 0.00 0.03
-4.0: 1.22 0.35 0.03 0.10 0.00 0.04
-3.8: 1.27 0.37 0.01 0.09 0.00 0.06
-3.6: 1.17 0.35 0.01 0.07 0.00 0.06
-3.4: 1.06 0.33 0.01 0.05 0.00 0.06
-3.2: 1.13 0.36 0.01 0.04 0.00 0.08
-3.0: 0.96 0.31 0.00 0.03 0.00 0.08
-2.8: 1.17 0.38 0.00 0.03 0.00 0.13
-2.6: 1.27 0.40 0.00 0.03 0.00 0.17
-2.4: 1.21 0.39 0.00 0.02 0.00 0.17
-2.2: 1.30 0.44 0.00 0.02 0.00 0.18
-2.0: 1.45 0.49 0.00 0.02 0.00 0.22
-1.8: 1.41 0.48 0.00 0.01 0.00 0.23
-1.6: 1.60 0.57 0.00 0.01 0.00 0.24
-1.4: 1.78 0.65 0.00 0.01 0.00 0.26
-1.2: 1.28 0.42 0.00 0.01 0.00 0.30
-1.0: 1.09 0.32 0.00 0.01 0.00 0.33
-0.8: 0.59 0.17 0.00 0.00 0.00 0.19
-0.6: 0.34 0.08 0.00 0.00 0.00 0.14
-0.4: 0.65 0.15 0.00 0.01 0.00 0.28
-0.2: 0.44 0.11 0.00 0.00 0.00 0.19
0.0: 0.22 0.05 0.00 0.00 0.00 0.10
0.2: 0.01 0.00 0.00 0.00 0.00 0.01
1.4: 0.21 0.02 0.00 0.12 0.00 0.00
1.6: 0.92 0.09 0.00 0.50 0.00 0.00
1.8: 1.41 0.16 0.00 0.76 0.00 0.01
2.0: 1.30 0.16 0.00 0.69 0.00 0.01
2.2: 0.32 0.04 0.00 0.17 0.00 0.00
2.4: 0.01 0.00 0.00 0.00 0.00 0.00
3.4: 0.02 0.00 0.00 0.01 0.00 0.00
3.6: 0.22 0.03 0.00 0.11 0.00 0.00
3.8: 0.04 0.01 0.00 0.02 0.00 0.00
4.0: 0.06 0.01 0.00 0.03 0.00 0.00
4.2: 0.25 0.04 0.00 0.12 0.00 0.00
4.4: 0.53 0.07 0.00 0.25 0.01 0.00
4.6: 0.86 0.12 0.00 0.41 0.01 0.00
4.8: 0.66 0.10 0.00 0.32 0.00 0.00
5.0: 0.15 0.02 0.00 0.07 0.00 0.00
5.2: 0.07 0.01 0.00 0.01 0.01 0.00
5.4: 0.14 0.02 0.00 0.01 0.02 0.00
5.6: 0.17 0.02 0.00 0.01 0.03 0.00
5.8: 0.31 0.04 0.00 0.02 0.05 0.00
6.0: 0.12 0.02 0.00 0.01 0.02 0.00
7.2: 0.02 0.00 0.00 0.00 0.00 0.00
7.4: 0.10 0.00 0.00 0.00 0.00 0.00
7.6: 0.32 0.02 0.00 0.00 0.00 0.00
7.8: 0.35 0.02 0.01 0.00 0.00 0.00
8.0: 0.30 0.01 0.01 0.00 0.00 0.00
8.2: 0.38 0.02 0.01 0.00 0.00 0.00
8.4: 0.51 0.02 0.02 0.00 0.00 0.00

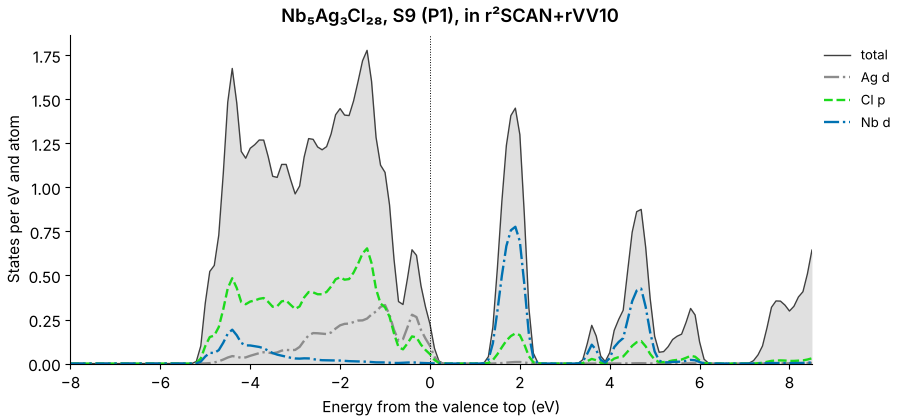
Density of states of S9, smeared by 0.1 eV. The gap on the k-mesh is 1.48 eV. The valence top has most weight on Ag d, and the conduction bottom on Nb d. No bands along a path were calculated for this cell of 36 atoms.
